# The electronic structure of Co3Mo5F26, state by state

The nominal charges in Co3Mo5F26 are Co +2, Mo +4 and F -1. A search with a learned interatomic potential found its low states, of which a few were chosen to stand for the rest. The states were relaxed in DFT (VASP 6.6.1, r²SCAN+rVV10, PAW, a cutoff of 600 eV, no spin-orbit coupling and no U), keeping their symmetry. They were picked by the potential's energies, as the lowest states of the close polymorphs and of some unlike ones, with samples of the orderings, so some low states are left out. The relaxations used a coarser k-mesh than the final energies and bands. Spins started parallel, so other magnetic orders weren't tried here. A structure is given by its space group, its conventional cell in Å and degrees, and one atom of each site, with its Wyckoff position and fractional coordinates. Wave vectors and meshes refer to the primitive cell that was calculated, which isn't always the one printed. An atom's neighbours are those within 1.2 times the distance of its nearest, with each distance scaled by the two atoms' covalent radii, and any within the sum of those radii.

F1-1, one ordering of polymorph F1, has 34 atoms in the cell that was calculated.
Its relaxation, from the learned potential's structure, with the volume in Å³/atom, the pressure in GPa, the largest force in eV/Å and the energy in meV/atom above the last step's:
12.843 +0.03 0.014 -0.03
13.102 -0.56 0.032 +0.49
12.812 +0.09 0.012 -0.02
12.812 +0.10 0.012 -0.05
12.812 +0.10 0.011 -0.02
13.070 -0.50 0.044 +0.43
12.823 +0.05 0.024 0.00
Relaxed:
P-1; a 5.042, b 7.422, c 12.118, α 105.5, β 92.6, γ 91.8
Co 2i 0.526 0.644 0.729
Co 1b 0.000 0.000 0.500
Mo 2i 0.526 0.152 0.734
Mo 1g 0.000 0.500 0.500
Mo 2i 0.952 0.228 0.041
F 2i 0.354 0.669 0.884
F 2i 0.235 0.264 0.810
F 2i 0.140 0.230 0.188
F 2i 0.270 0.816 0.109
F 2i 0.324 0.607 0.274
F 2i 0.808 0.481 0.348
F 2i 0.665 0.877 0.418
F 2i 0.830 0.030 0.652
F 2i 0.144 0.748 0.507
F 2i 0.205 0.034 0.960
F 2i 0.398 0.901 0.736
F 2i 0.189 0.422 0.039
F 2i 0.306 0.385 0.423
Co has 6 F at 1.97–2.07 Å; Mo has 6 F at 1.84–2.07 Å.
By those neighbours, no two Co share an anion; the Mo polyhedra share corners and edges with one another and form isolated groups. All the bonds between cations and anions together form a three-dimensional network.

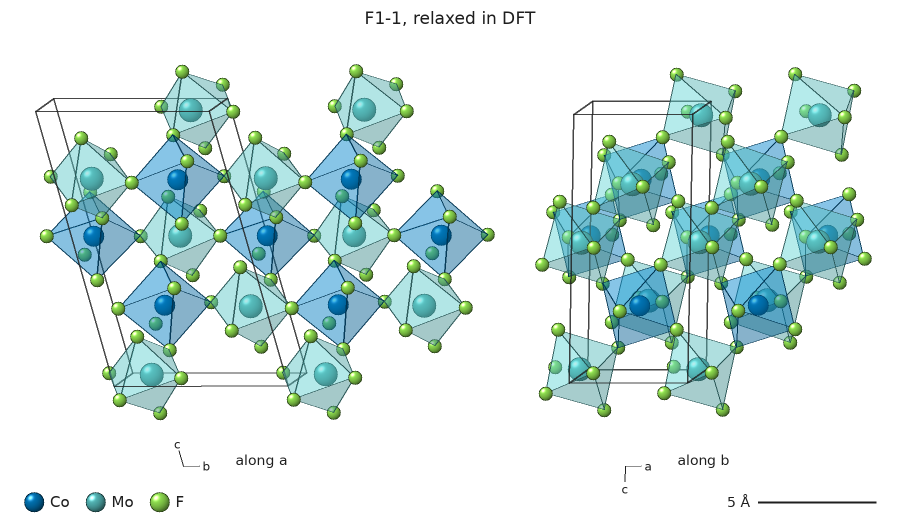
F1-1, relaxed in DFT, seen along a (left) and along b (right), with its conventional cell outlined. Polyhedra are drawn round Co and Mo.

Volume 12.82 Å³/atom. Energy +2.4 meV/atom above DFT's lowest, where the learned potential had 0.0 above its own lowest of these.
On the final k-mesh, 5×3×2, the largest force is 0.023 eV/Å.
The gap is 0.10 eV, and the smallest direct one 0.12 eV.
The valence top lies at k = (0.000, 0.000, 0.000) in the calculated cell's axes in the up spin, and is 70% Mo d, 25% F p and 4% Co d. Its inverse masses along x, y and z are 0.27, 0.03 and 0.25 per electron mass.
The conduction bottom lies at k = (0.400, 0.000, 0.500) in the calculated cell's axes in the up spin, and is 78% Mo d and 21% F p. Its inverse masses along x, y and z are 0.04, 0.37 and 0.02 per electron mass.
The net moment's size is 19.00 μB for the 34 atoms, with F 0.03 to 0.09, Co 2.72 and Mo 1.52 to 1.56 in the atoms' spheres.
The relaxation and the bands in r²SCAN+rVV10 took 10558 s on 60 CPU cores (Intel(R) Xeon(R) Processor), not counting earlier runs of it.
The bands nearest the valence top, in eV from it, for the up spin:
Γ: -0.74 -0.54 -0.33 -0.27 -0.25 -0.21 -0.10 0.00 0.11 0.50 0.68 0.74 0.77 2.84 3.19 3.23
X: -0.74 -0.58 -0.46 -0.29 -0.27 -0.21 -0.15 -0.07 0.09 0.45 0.67 0.69 0.72 2.74 3.11 3.20
Y: -0.76 -0.53 -0.35 -0.28 -0.25 -0.19 -0.08 -0.03 0.13 0.50 0.68 0.75 0.76 2.84 3.20 3.23
Z: -0.71 -0.49 -0.37 -0.30 -0.27 -0.26 -0.09 -0.01 0.29 0.43 0.48 0.69 0.71 2.82 3.14 3.31
R_2: -0.65 -0.58 -0.47 -0.34 -0.30 -0.26 -0.12 -0.07 0.26 0.38 0.49 0.67 0.67 2.76 3.02 3.31
T_2: -0.68 -0.55 -0.44 -0.31 -0.24 -0.23 -0.08 -0.01 0.30 0.42 0.48 0.69 0.71 2.82 3.16 3.34
U_2: -0.69 -0.57 -0.47 -0.34 -0.28 -0.27 -0.13 -0.07 0.26 0.39 0.48 0.66 0.68 2.76 3.04 3.32
V_2: -0.73 -0.58 -0.47 -0.30 -0.26 -0.22 -0.12 -0.09 0.09 0.45 0.67 0.70 0.71 2.73 3.12 3.17
0.2 of the way from Γ to X: -0.75 -0.54 -0.33 -0.31 -0.23 -0.22 -0.10 -0.02 0.12 0.49 0.68 0.74 0.76 2.83 3.18 3.23
0.4 of the way from Γ to X: -0.74 -0.55 -0.36 -0.34 -0.24 -0.20 -0.09 -0.05 0.11 0.48 0.68 0.73 0.75 2.81 3.17 3.22
0.6 of the way from Γ to X: -0.74 -0.56 -0.42 -0.33 -0.24 -0.20 -0.11 -0.07 0.10 0.47 0.68 0.72 0.74 2.78 3.16 3.20
0.8 of the way from Γ to X: -0.74 -0.57 -0.45 -0.31 -0.25 -0.21 -0.14 -0.07 0.10 0.45 0.67 0.70 0.73 2.75 3.13 3.20
0.2 of the way from Y to Γ: -0.76 -0.53 -0.35 -0.28 -0.24 -0.19 -0.09 -0.03 0.13 0.50 0.68 0.75 0.76 2.84 3.21 3.23
0.4 of the way from Y to Γ: -0.76 -0.53 -0.34 -0.29 -0.23 -0.20 -0.09 -0.02 0.12 0.50 0.68 0.75 0.77 2.84 3.21 3.22
0.6 of the way from Y to Γ: -0.75 -0.53 -0.33 -0.30 -0.23 -0.21 -0.10 -0.01 0.12 0.50 0.68 0.75 0.77 2.84 3.21 3.22
0.8 of the way from Y to Γ: -0.75 -0.54 -0.33 -0.29 -0.24 -0.21 -0.10 0.00 0.12 0.50 0.68 0.74 0.77 2.84 3.20 3.23
0.2 of the way from Γ to Z: -0.75 -0.54 -0.33 -0.28 -0.25 -0.22 -0.10 0.00 0.12 0.49 0.67 0.74 0.76 2.84 3.18 3.25
0.4 of the way from Γ to Z: -0.74 -0.53 -0.34 -0.29 -0.26 -0.23 -0.10 0.00 0.16 0.47 0.63 0.73 0.75 2.83 3.16 3.27
0.6 of the way from Γ to Z: -0.72 -0.51 -0.35 -0.30 -0.27 -0.24 -0.09 0.00 0.21 0.45 0.57 0.71 0.73 2.83 3.15 3.29
0.8 of the way from Γ to Z: -0.71 -0.50 -0.37 -0.30 -0.27 -0.26 -0.09 0.00 0.26 0.43 0.51 0.70 0.71 2.82 3.14 3.31
0.2 of the way from R_2 to Γ: -0.68 -0.56 -0.45 -0.33 -0.30 -0.26 -0.11 -0.07 0.24 0.40 0.51 0.68 0.68 2.77 3.04 3.30
0.4 of the way from R_2 to Γ: -0.70 -0.55 -0.42 -0.33 -0.27 -0.25 -0.09 -0.07 0.20 0.43 0.57 0.69 0.71 2.79 3.10 3.27
0.6 of the way from R_2 to Γ: -0.71 -0.55 -0.40 -0.33 -0.25 -0.21 -0.08 -0.06 0.16 0.46 0.63 0.72 0.74 2.82 3.17 3.24
0.8 of the way from R_2 to Γ: -0.74 -0.54 -0.35 -0.32 -0.23 -0.21 -0.09 -0.02 0.13 0.49 0.67 0.74 0.76 2.84 3.20 3.22
0.2 of the way from Γ to T_2: -0.74 -0.54 -0.33 -0.30 -0.24 -0.21 -0.10 0.00 0.13 0.49 0.67 0.74 0.76 2.84 3.18 3.25
0.4 of the way from Γ to T_2: -0.73 -0.54 -0.35 -0.32 -0.24 -0.22 -0.09 -0.01 0.16 0.47 0.63 0.73 0.75 2.84 3.17 3.28
0.6 of the way from Γ to T_2: -0.71 -0.54 -0.40 -0.32 -0.24 -0.22 -0.09 -0.01 0.21 0.45 0.57 0.71 0.73 2.83 3.17 3.31
0.8 of the way from Γ to T_2: -0.69 -0.54 -0.43 -0.31 -0.24 -0.23 -0.08 -0.01 0.27 0.43 0.52 0.70 0.71 2.83 3.16 3.33
0.2 of the way from U_2 to Γ: -0.68 -0.57 -0.45 -0.34 -0.28 -0.25 -0.12 -0.07 0.24 0.40 0.51 0.68 0.69 2.77 3.06 3.31
0.4 of the way from U_2 to Γ: -0.68 -0.56 -0.43 -0.34 -0.28 -0.23 -0.10 -0.07 0.20 0.43 0.57 0.70 0.71 2.79 3.11 3.27
0.6 of the way from U_2 to Γ: -0.71 -0.54 -0.39 -0.34 -0.26 -0.21 -0.09 -0.05 0.15 0.46 0.63 0.72 0.74 2.81 3.16 3.23
0.8 of the way from U_2 to Γ: -0.74 -0.54 -0.34 -0.31 -0.24 -0.22 -0.09 -0.02 0.13 0.49 0.67 0.74 0.76 2.83 3.19 3.22
0.2 of the way from Γ to V_2: -0.75 -0.54 -0.33 -0.29 -0.25 -0.22 -0.10 -0.01 0.11 0.49 0.68 0.74 0.76 2.83 3.18 3.23
0.4 of the way from Γ to V_2: -0.75 -0.54 -0.34 -0.33 -0.25 -0.23 -0.10 -0.04 0.11 0.48 0.68 0.73 0.75 2.81 3.15 3.22
0.6 of the way from Γ to V_2: -0.74 -0.55 -0.40 -0.32 -0.25 -0.22 -0.10 -0.07 0.10 0.47 0.68 0.71 0.74 2.77 3.14 3.20
0.8 of the way from Γ to V_2: -0.74 -0.57 -0.45 -0.31 -0.26 -0.22 -0.11 -0.08 0.10 0.46 0.67 0.70 0.72 2.74 3.13 3.18
The bands nearest the valence top, in eV from it, for the down spin:
Γ: -4.29 -4.10 -0.90 -0.85 -0.79 -0.73 -0.64 -0.57 1.10 1.11 1.28 1.30 1.38 1.55 1.58 1.70
X: -4.23 -4.18 -0.88 -0.84 -0.74 -0.73 -0.62 -0.56 1.05 1.13 1.22 1.29 1.36 1.52 1.61 1.70
Y: -4.29 -4.11 -0.90 -0.84 -0.79 -0.73 -0.64 -0.56 1.06 1.17 1.23 1.31 1.40 1.54 1.61 1.69
Z: -4.27 -4.11 -0.86 -0.81 -0.77 -0.72 -0.59 -0.55 1.11 1.20 1.37 1.37 1.46 1.52 1.66 1.72
R_2: -4.24 -4.18 -0.83 -0.80 -0.71 -0.71 -0.58 -0.54 1.10 1.20 1.34 1.37 1.43 1.48 1.62 1.72
T_2: -4.28 -4.11 -0.86 -0.81 -0.77 -0.71 -0.59 -0.55 1.13 1.17 1.36 1.42 1.42 1.53 1.66 1.72
U_2: -4.24 -4.18 -0.83 -0.80 -0.71 -0.71 -0.59 -0.54 1.10 1.20 1.33 1.36 1.45 1.48 1.62 1.70
V_2: -4.23 -4.20 -0.88 -0.84 -0.73 -0.73 -0.62 -0.56 1.05 1.16 1.17 1.29 1.37 1.51 1.64 1.69
0.2 of the way from Γ to X: -4.28 -4.11 -0.89 -0.85 -0.78 -0.73 -0.64 -0.57 1.09 1.11 1.25 1.31 1.38 1.54 1.59 1.70
0.4 of the way from Γ to X: -4.27 -4.13 -0.88 -0.85 -0.77 -0.73 -0.63 -0.56 1.08 1.13 1.21 1.31 1.38 1.53 1.60 1.69
0.6 of the way from Γ to X: -4.25 -4.15 -0.88 -0.85 -0.75 -0.73 -0.63 -0.56 1.07 1.15 1.19 1.31 1.38 1.52 1.62 1.68
0.8 of the way from Γ to X: -4.24 -4.17 -0.88 -0.84 -0.74 -0.73 -0.62 -0.56 1.06 1.14 1.21 1.30 1.37 1.52 1.62 1.69
0.2 of the way from Y to Γ: -4.29 -4.11 -0.90 -0.84 -0.79 -0.73 -0.64 -0.56 1.06 1.17 1.23 1.31 1.40 1.54 1.60 1.69
0.4 of the way from Y to Γ: -4.29 -4.11 -0.90 -0.84 -0.79 -0.73 -0.64 -0.57 1.07 1.15 1.25 1.31 1.39 1.55 1.60 1.69
0.6 of the way from Y to Γ: -4.29 -4.11 -0.90 -0.84 -0.79 -0.73 -0.64 -0.57 1.08 1.13 1.26 1.30 1.39 1.55 1.59 1.70
0.8 of the way from Y to Γ: -4.29 -4.11 -0.90 -0.84 -0.79 -0.73 -0.64 -0.57 1.09 1.12 1.28 1.30 1.38 1.55 1.58 1.70
0.2 of the way from Γ to Z: -4.29 -4.11 -0.90 -0.84 -0.79 -0.73 -0.64 -0.56 1.09 1.12 1.29 1.31 1.39 1.57 1.59 1.70
0.4 of the way from Γ to Z: -4.28 -4.11 -0.88 -0.83 -0.78 -0.73 -0.62 -0.56 1.09 1.15 1.30 1.32 1.41 1.59 1.61 1.69
0.6 of the way from Γ to Z: -4.28 -4.11 -0.87 -0.82 -0.77 -0.72 -0.61 -0.56 1.10 1.17 1.32 1.34 1.42 1.59 1.63 1.70
0.8 of the way from Γ to Z: -4.27 -4.11 -0.86 -0.81 -0.77 -0.72 -0.60 -0.55 1.10 1.19 1.35 1.36 1.44 1.55 1.65 1.71
0.2 of the way from R_2 to Γ: -4.25 -4.17 -0.84 -0.81 -0.72 -0.71 -0.59 -0.55 1.10 1.19 1.30 1.36 1.44 1.51 1.62 1.71
0.4 of the way from R_2 to Γ: -4.25 -4.15 -0.85 -0.83 -0.74 -0.72 -0.60 -0.55 1.10 1.17 1.26 1.34 1.43 1.57 1.63 1.69
0.6 of the way from R_2 to Γ: -4.27 -4.13 -0.87 -0.84 -0.76 -0.72 -0.62 -0.56 1.10 1.14 1.25 1.33 1.41 1.57 1.62 1.69
0.8 of the way from R_2 to Γ: -4.28 -4.11 -0.89 -0.84 -0.78 -0.73 -0.63 -0.56 1.10 1.11 1.27 1.31 1.39 1.56 1.60 1.70
0.2 of the way from Γ to T_2: -4.29 -4.11 -0.90 -0.84 -0.79 -0.73 -0.64 -0.56 1.10 1.11 1.29 1.31 1.39 1.57 1.59 1.70
0.4 of the way from Γ to T_2: -4.29 -4.11 -0.89 -0.83 -0.78 -0.72 -0.62 -0.56 1.11 1.13 1.30 1.33 1.40 1.59 1.61 1.69
0.6 of the way from Γ to T_2: -4.28 -4.11 -0.87 -0.82 -0.78 -0.72 -0.61 -0.56 1.12 1.15 1.32 1.36 1.41 1.60 1.64 1.69
0.8 of the way from Γ to T_2: -4.28 -4.11 -0.86 -0.81 -0.77 -0.72 -0.60 -0.55 1.13 1.16 1.34 1.40 1.42 1.56 1.66 1.71
0.2 of the way from U_2 to Γ: -4.24 -4.17 -0.84 -0.81 -0.72 -0.71 -0.59 -0.55 1.10 1.18 1.32 1.35 1.43 1.53 1.62 1.70
0.4 of the way from U_2 to Γ: -4.25 -4.15 -0.85 -0.83 -0.74 -0.72 -0.60 -0.55 1.12 1.15 1.28 1.34 1.42 1.57 1.63 1.68
0.6 of the way from U_2 to Γ: -4.26 -4.13 -0.87 -0.84 -0.76 -0.72 -0.62 -0.56 1.10 1.15 1.24 1.33 1.41 1.56 1.64 1.67
0.8 of the way from U_2 to Γ: -4.28 -4.11 -0.89 -0.84 -0.78 -0.73 -0.63 -0.56 1.09 1.13 1.25 1.31 1.39 1.55 1.60 1.69
0.2 of the way from Γ to V_2: -4.28 -4.11 -0.90 -0.85 -0.78 -0.73 -0.64 -0.57 1.08 1.13 1.24 1.31 1.39 1.54 1.60 1.69
0.4 of the way from Γ to V_2: -4.27 -4.13 -0.89 -0.85 -0.77 -0.73 -0.63 -0.57 1.08 1.14 1.21 1.31 1.39 1.53 1.61 1.69
0.6 of the way from Γ to V_2: -4.25 -4.16 -0.88 -0.85 -0.75 -0.73 -0.63 -0.56 1.09 1.10 1.22 1.30 1.37 1.53 1.62 1.69
0.8 of the way from Γ to V_2: -4.24 -4.18 -0.88 -0.84 -0.74 -0.73 -0.62 -0.56 1.06 1.13 1.21 1.30 1.37 1.52 1.63 1.69
The density of states per eV and atom, smeared by 0.1 eV, against the energy in eV from the valence top. An orbital's share counts only what lies in the atoms' spheres. Energies with no states are left out. Columns: total, F p, Co d, Mo d, up, down.
-8.0: 0.69 0.45 0.01 0.08 0.27 0.42
-7.8: 0.68 0.44 0.02 0.07 0.35 0.33
-7.6: 0.66 0.43 0.02 0.05 0.43 0.24
-7.4: 0.84 0.55 0.03 0.06 0.50 0.34
-7.2: 0.91 0.59 0.03 0.06 0.50 0.41
-7.0: 1.03 0.68 0.04 0.06 0.58 0.45
-6.8: 1.03 0.69 0.03 0.05 0.52 0.51
-6.6: 1.12 0.78 0.03 0.05 0.54 0.58
-6.4: 1.19 0.85 0.02 0.05 0.56 0.63
-6.2: 1.11 0.80 0.02 0.04 0.49 0.61
-6.0: 1.04 0.76 0.02 0.03 0.46 0.58
-5.8: 1.10 0.82 0.03 0.03 0.55 0.56
-5.6: 1.16 0.88 0.03 0.02 0.59 0.57
-5.4: 1.24 0.97 0.03 0.02 0.66 0.58
-5.2: 1.47 1.17 0.02 0.02 0.80 0.67
-5.0: 1.73 1.40 0.02 0.01 0.92 0.81
-4.8: 1.77 1.45 0.02 0.01 0.85 0.93
-4.6: 1.42 1.17 0.02 0.01 0.58 0.85
-4.4: 0.72 0.60 0.01 0.00 0.16 0.56
-4.2: 0.24 0.20 0.00 0.00 0.01 0.23
-4.0: 0.05 0.04 0.00 0.00 0.00 0.05
-3.8: 0.13 0.02 0.10 0.00 0.13 0.00
-3.6: 0.17 0.03 0.12 0.00 0.17 0.00
-3.4: 0.12 0.03 0.08 0.00 0.12 0.00
-3.2: 0.02 0.00 0.01 0.00 0.02 0.00
-2.8: 0.08 0.01 0.06 0.00 0.08 0.00
-2.6: 0.33 0.04 0.25 0.01 0.33 0.00
-2.4: 0.49 0.07 0.38 0.01 0.49 0.00
-2.2: 0.50 0.07 0.38 0.01 0.50 0.00
-2.0: 0.31 0.05 0.22 0.01 0.31 0.00
-1.8: 0.05 0.01 0.04 0.00 0.05 0.00
-1.2: 0.02 0.00 0.00 0.01 0.01 0.00
-1.0: 0.23 0.03 0.07 0.09 0.15 0.08
-0.8: 0.63 0.06 0.37 0.14 0.21 0.42
-0.6: 0.53 0.06 0.29 0.13 0.20 0.33
-0.4: 0.36 0.07 0.05 0.20 0.31 0.05
-0.2: 0.39 0.08 0.01 0.25 0.39 0.00
0.0: 0.22 0.05 0.00 0.14 0.22 0.00
0.2: 0.12 0.02 0.00 0.08 0.12 0.00
0.4: 0.15 0.03 0.00 0.10 0.15 0.00
0.6: 0.26 0.05 0.00 0.17 0.26 0.00
0.8: 0.18 0.03 0.00 0.12 0.18 0.00
1.0: 0.12 0.01 0.07 0.03 0.00 0.11
1.2: 0.32 0.02 0.17 0.09 0.00 0.32
1.4: 0.32 0.03 0.10 0.14 0.00 0.32
1.6: 0.35 0.05 0.04 0.20 0.00 0.35
1.8: 0.36 0.04 0.04 0.22 0.00 0.36
2.0: 0.30 0.03 0.04 0.18 0.00 0.30
2.2: 0.29 0.03 0.05 0.16 0.00 0.29
2.4: 0.36 0.04 0.06 0.21 0.00 0.36
2.6: 0.39 0.04 0.11 0.18 0.02 0.37
2.8: 0.55 0.06 0.25 0.18 0.11 0.44
3.0: 0.35 0.04 0.15 0.12 0.08 0.28
3.2: 0.20 0.03 0.01 0.12 0.17 0.03
3.4: 0.06 0.01 0.00 0.04 0.06 0.00
3.6: 0.10 0.01 0.00 0.06 0.02 0.08
3.8: 0.39 0.06 0.01 0.24 0.16 0.23
4.0: 0.28 0.05 0.01 0.18 0.16 0.12
4.2: 0.22 0.04 0.00 0.14 0.21 0.01
4.4: 0.23 0.04 0.00 0.14 0.20 0.03
4.6: 0.30 0.05 0.00 0.18 0.17 0.13
4.8: 0.32 0.06 0.00 0.20 0.11 0.21
5.0: 0.25 0.04 0.01 0.14 0.04 0.21
5.2: 0.21 0.04 0.01 0.11 0.02 0.19
5.4: 0.24 0.04 0.01 0.12 0.04 0.20
5.6: 0.12 0.02 0.00 0.06 0.01 0.10
5.8: 0.07 0.01 0.00 0.02 0.01 0.05
6.0: 0.06 0.01 0.00 0.00 0.03 0.02
6.2: 0.05 0.01 0.00 0.00 0.04 0.01
6.4: 0.11 0.01 0.00 0.01 0.07 0.04
6.6: 0.06 0.01 0.00 0.00 0.03 0.03
6.8: 0.11 0.02 0.00 0.01 0.04 0.08
7.0: 0.08 0.01 0.00 0.00 0.05 0.03
7.2: 0.11 0.02 0.00 0.00 0.08 0.03
7.4: 0.11 0.02 0.00 0.00 0.06 0.05
7.6: 0.11 0.02 0.00 0.00 0.04 0.07
7.8: 0.11 0.02 0.00 0.00 0.05 0.06
8.0: 0.12 0.02 0.00 0.00 0.07 0.05
8.2: 0.13 0.02 0.00 0.00 0.08 0.05
8.4: 0.18 0.03 0.00 0.00 0.10 0.07
8.6: 0.19 0.03 0.00 0.00 0.09 0.10
8.8: 0.18 0.03 0.00 0.00 0.08 0.10
9.0: 0.18 0.03 0.00 0.00 0.09 0.09
9.2: 0.19 0.03 0.00 0.00 0.13 0.07
9.4: 0.24 0.04 0.00 0.00 0.14 0.09
9.6: 0.25 0.04 0.00 0.00 0.11 0.14
9.8: 0.25 0.04 0.00 0.00 0.12 0.13
10.0: 0.24 0.04 0.00 0.00 0.13 0.11
10.2: 0.27 0.04 0.00 0.00 0.15 0.12
10.4: 0.29 0.04 0.00 0.00 0.15 0.14
10.6: 0.32 0.04 0.00 0.00 0.18 0.14
10.8: 0.32 0.04 0.00 0.00 0.18 0.14
11.0: 0.32 0.04 0.00 0.00 0.13 0.19
11.2: 0.35 0.04 0.00 0.00 0.17 0.18
11.4: 0.31 0.04 0.00 0.00 0.17 0.14
11.6: 0.32 0.04 0.00 0.00 0.14 0.18
11.8: 0.32 0.04 0.00 0.00 0.17 0.15
12.0: 0.31 0.04 0.00 0.00 0.16 0.15
12.2: 0.34 0.04 0.00 0.00 0.18 0.16
12.4: 0.32 0.04 0.00 0.00 0.14 0.17
12.6: 0.36 0.05 0.00 0.00 0.21 0.16
12.8: 0.36 0.05 0.00 0.00 0.22 0.14
13.0: 0.40 0.06 0.00 0.00 0.20 0.20
13.2: 0.42 0.06 0.00 0.00 0.23 0.20
13.4: 0.40 0.06 0.00 0.00 0.20 0.21
13.6: 0.43 0.06 0.00 0.01 0.20 0.23
13.8: 0.41 0.05 0.00 0.01 0.22 0.20
14.0: 0.43 0.05 0.00 0.01 0.23 0.20

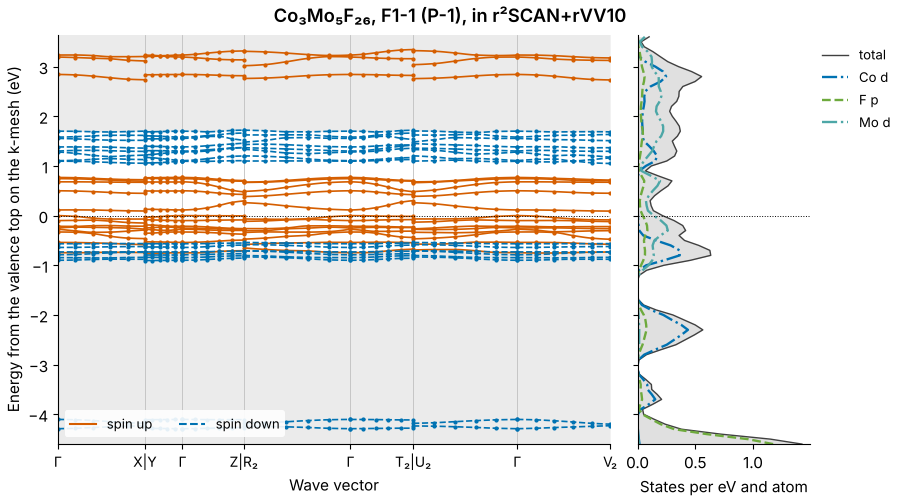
Bands and density of states of F1-1, in its cell of 34 atoms. The gap is 0.10 eV and indirect. The valence top lies at Γ with most weight on Mo d, and the conduction bottom at k = (0.40, 0.00, 0.50) in the calculated cell's axes with most on Mo d. Dots are calculated levels and lines join them in order of energy; only 16 bands round the valence top were kept for each spin, and any others lie in the grey areas.

F1-2, an ordering of polymorph F1, has 34 atoms in the cell that was calculated.
Its relaxation, from the learned potential's structure, with the volume in Å³/atom, the pressure in GPa, the largest force in eV/Å and the energy in meV/atom above the last step's:
13.228 +1.41 0.552 +3.35
12.965 +1.84 0.561 +2.55
12.860 +0.07 0.336 +0.96
12.677 -0.76 0.316 +5.18
12.728 -0.16 0.299 +2.17
12.787 +0.05 0.235 +1.46
12.762 +0.05 0.299 +1.25
12.763 +0.03 0.167 +0.74
12.695 +0.10 0.414 +2.80
12.779 +0.21 0.106 +0.71
12.786 -0.16 0.177 +1.18
12.799 +0.11 0.105 +0.37
12.798 +0.17 0.154 +0.56
12.823 +0.08 0.115 +0.13
12.872 -0.13 0.145 +1.20
12.819 +0.17 0.121 +0.46
12.774 +0.41 0.174 +0.86
12.828 +0.03 0.118 +0.28
12.792 +0.08 0.219 +0.90
12.813 +0.11 0.094 +0.28
12.715 +0.37 0.164 +1.38
12.824 +0.22 0.106 +0.19
12.848 -0.21 0.242 +1.93
12.776 +0.34 0.088 +0.44
12.876 -0.37 0.450 +26.83
12.848 -0.20 0.315 +24.76
12.864 -0.11 0.238 +24.31
12.831 -0.04 0.113 +23.90
12.804 +0.07 0.122 +23.83
12.762 +0.16 0.117 +23.47
12.670 +0.44 0.257 +24.41
12.692 +0.13 0.144 +24.08
12.815 -0.03 0.367 +23.93
12.893 -0.36 0.267 +23.92
12.794 +0.31 0.505 +23.42
12.755 +0.44 0.214 +23.96
12.823 +0.21 0.095 +0.09
13.081 -0.61 0.137 +0.35
12.945 -0.27 0.205 -0.05
12.974 -0.06 0.134 0.00
13.044 -0.25 0.114 -0.02
12.929 -0.11 0.125 -0.22
12.907 +0.06 0.131 -0.20
12.739 +0.43 0.230 +1.03
12.949 -0.13 0.139 +0.02
13.027 -0.20 0.262 +0.25
12.944 0.00 0.125 -0.23
12.991 -0.15 0.198 -0.15
12.940 -0.05 0.183 -0.27
12.951 -0.08 0.367 +0.45
12.959 -0.03 0.131 -0.28
13.005 -0.13 0.501 +2.13
12.966 +0.09 0.195 -0.10
13.014 -0.52 0.200 +1.60
12.964 -0.09 0.102 0.00
The relaxation didn't finish. Its last structure:
P1; a 5.094, b 7.501, c 11.980, α 105.0, β 94.3, γ 91.0
Co 0.003 0.990 0.497
Co 0.467 0.355 0.274
Co 0.054 0.795 0.962
Mo 0.579 0.641 0.760
Mo 0.540 0.133 0.732
Mo 0.015 0.497 0.507
Mo 0.464 0.846 0.261
Mo 0.937 0.224 0.046
F 0.320 0.652 0.875
F 0.245 0.247 0.797
F 0.121 0.238 0.198
F 0.245 0.823 0.118
F 0.741 0.191 0.884
F 0.887 0.812 0.800
F 0.328 0.601 0.271
F 0.806 0.483 0.362
F 0.659 0.877 0.412
F 0.833 0.015 0.646
F 0.141 0.747 0.509
F 0.748 0.735 0.188
F 0.238 0.525 0.658
F 0.206 0.059 0.974
F 0.886 0.247 0.502
F 0.780 0.975 0.038
F 0.410 0.881 0.749
F 0.120 0.433 0.034
F 0.684 0.375 0.712
F 0.320 0.379 0.427
F 0.173 0.963 0.348
F 0.352 0.094 0.580
F 0.772 0.598 0.902
F 0.594 0.100 0.264
F 0.635 0.331 0.121
F 0.707 0.622 0.600
Co has 6 F at 1.94–2.10 Å; Mo has 6 or 7 F at 1.85–2.09 Å.
By those neighbours, no two Co share an anion; the Mo polyhedra share corners with one another and form isolated groups and sheets. All the bonds between cations and anions together form a three-dimensional network.

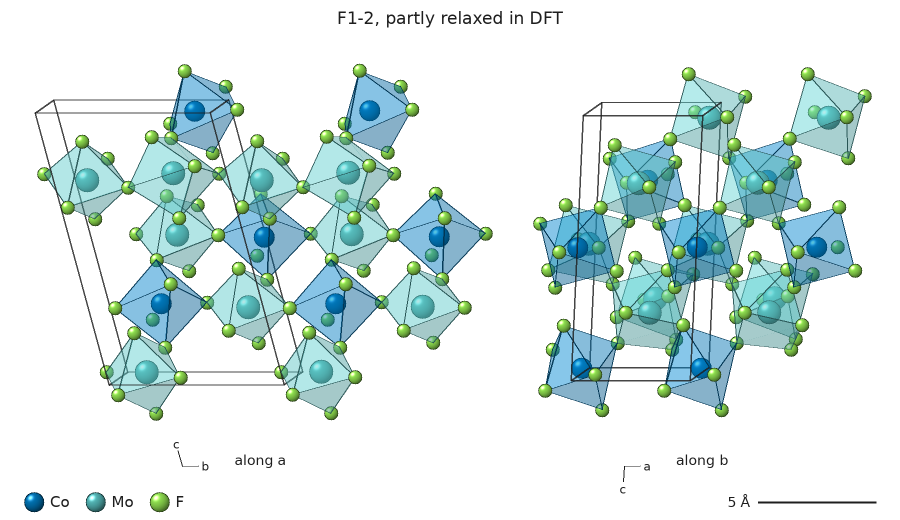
F1-2, partly relaxed in DFT, seen along a (left) and along b (right), with its conventional cell outlined. Polyhedra are drawn round Co and Mo.

Volume 12.96 Å³/atom. Energy +5.7 meV/atom above DFT's lowest, where the learned potential had +9.8 above its own lowest of these.
On the final k-mesh, 5×3×2, the largest force is 0.097 eV/Å.
The gap is 0.05 eV, and the smallest direct one 0.09 eV.
The valence top lies at k = (0.000, 0.000, 0.000) in the calculated cell's axes in the up spin, and is 73% Mo d and 23% F p. Its inverse masses along x, y and z are -0.01, 0.21 and 0.03 per electron mass.
The conduction bottom lies at k = (0.400, 0.333, 0.000) in the calculated cell's axes in the up spin, and is 77% Mo d and 20% F p. Its inverse masses along x, y and z are 0.02, 0.08 and 0.01 per electron mass.
The net moment's size is 19.00 μB for the 34 atoms, with F 0.02 to 0.09, Co 2.72 and Mo 1.36 to 1.78 in the atoms' spheres.
The relaxation and the bands in r²SCAN+rVV10 took 2373 s on 60 CPU cores (Intel(R) Xeon(R) Processor), not counting earlier runs of it.
The density of states per eV and atom, smeared by 0.1 eV, against the energy in eV from the valence top. An orbital's share counts only what lies in the atoms' spheres. Energies with no states are left out. Columns: total, F p, Co d, Mo d, up, down.
-8.0: 0.61 0.39 0.02 0.07 0.37 0.24
-7.8: 0.63 0.41 0.02 0.06 0.37 0.26
-7.6: 0.83 0.54 0.02 0.07 0.42 0.41
-7.4: 0.89 0.58 0.03 0.07 0.52 0.37
-7.2: 1.00 0.66 0.03 0.07 0.53 0.47
-7.0: 1.05 0.70 0.03 0.06 0.51 0.54
-6.8: 0.97 0.66 0.03 0.05 0.52 0.45
-6.6: 1.11 0.77 0.03 0.05 0.57 0.55
-6.4: 1.01 0.72 0.03 0.04 0.46 0.56
-6.2: 1.02 0.73 0.03 0.03 0.46 0.56
-6.0: 1.05 0.77 0.03 0.03 0.53 0.53
-5.8: 1.11 0.83 0.03 0.02 0.56 0.55
-5.6: 1.21 0.92 0.03 0.02 0.61 0.60
-5.4: 1.35 1.06 0.03 0.02 0.69 0.66
-5.2: 1.48 1.18 0.03 0.02 0.80 0.68
-5.0: 1.60 1.30 0.02 0.02 0.81 0.79
-4.8: 1.61 1.32 0.02 0.01 0.79 0.82
-4.6: 1.41 1.17 0.02 0.01 0.63 0.78
-4.4: 0.83 0.69 0.01 0.01 0.18 0.64
-4.2: 0.30 0.25 0.00 0.00 0.03 0.27
-4.0: 0.05 0.04 0.00 0.00 0.00 0.05
-3.8: 0.06 0.01 0.04 0.00 0.06 0.00
-3.6: 0.21 0.04 0.15 0.00 0.21 0.00
-3.4: 0.16 0.03 0.12 0.00 0.16 0.00
-2.8: 0.05 0.01 0.03 0.00 0.05 0.00
-2.6: 0.33 0.05 0.25 0.01 0.33 0.00
-2.4: 0.48 0.06 0.37 0.02 0.48 0.00
-2.2: 0.53 0.08 0.40 0.02 0.53 0.00
-2.0: 0.33 0.06 0.24 0.01 0.33 0.00
-1.8: 0.04 0.01 0.03 0.00 0.04 0.00
-1.2: 0.09 0.02 0.00 0.05 0.09 0.00
-1.0: 0.28 0.04 0.08 0.12 0.19 0.09
-0.8: 0.55 0.05 0.35 0.10 0.15 0.41
-0.6: 0.61 0.07 0.30 0.18 0.27 0.34
-0.4: 0.45 0.08 0.05 0.25 0.40 0.05
-0.2: 0.24 0.05 0.00 0.15 0.24 0.00
0.0: 0.23 0.05 0.00 0.15 0.23 0.00
0.2: 0.07 0.01 0.00 0.05 0.07 0.00
0.4: 0.14 0.03 0.00 0.09 0.14 0.00
0.6: 0.20 0.04 0.00 0.13 0.20 0.00
0.8: 0.09 0.02 0.00 0.06 0.09 0.00
1.0: 0.07 0.00 0.05 0.01 0.00 0.07
1.2: 0.18 0.01 0.10 0.05 0.00 0.18
1.4: 0.44 0.04 0.17 0.18 0.01 0.44
1.6: 0.45 0.06 0.05 0.27 0.11 0.34
1.8: 0.33 0.04 0.04 0.20 0.04 0.29
2.0: 0.42 0.04 0.06 0.25 0.02 0.40
2.2: 0.59 0.07 0.09 0.34 0.07 0.52
2.4: 0.42 0.05 0.07 0.23 0.07 0.35
2.6: 0.38 0.04 0.13 0.16 0.09 0.29
2.8: 0.44 0.05 0.20 0.14 0.05 0.39
3.0: 0.29 0.03 0.13 0.10 0.01 0.28
3.2: 0.21 0.03 0.01 0.13 0.10 0.11
3.4: 0.08 0.01 0.00 0.05 0.04 0.04
3.6: 0.15 0.02 0.01 0.09 0.05 0.11
3.8: 0.18 0.03 0.00 0.11 0.14 0.03
4.0: 0.32 0.05 0.01 0.21 0.22 0.11
4.2: 0.30 0.06 0.00 0.19 0.28 0.02
4.4: 0.24 0.04 0.00 0.15 0.16 0.08
4.6: 0.26 0.05 0.01 0.16 0.10 0.16
4.8: 0.26 0.05 0.00 0.15 0.11 0.15
5.0: 0.25 0.04 0.01 0.14 0.02 0.23
5.2: 0.25 0.04 0.01 0.13 0.03 0.22
5.4: 0.17 0.03 0.00 0.08 0.03 0.14
5.6: 0.11 0.02 0.00 0.06 0.01 0.10
5.8: 0.08 0.01 0.00 0.01 0.03 0.05
6.0: 0.04 0.00 0.00 0.00 0.03 0.01
6.2: 0.08 0.01 0.00 0.00 0.07 0.02
6.4: 0.08 0.01 0.00 0.00 0.05 0.03
6.6: 0.09 0.01 0.00 0.01 0.03 0.06
6.8: 0.10 0.01 0.00 0.00 0.05 0.06
7.0: 0.09 0.01 0.00 0.00 0.06 0.03
7.2: 0.12 0.02 0.00 0.00 0.08 0.04
7.4: 0.08 0.01 0.00 0.00 0.03 0.05
7.6: 0.14 0.02 0.00 0.00 0.07 0.07
7.8: 0.09 0.01 0.00 0.00 0.05 0.04
8.0: 0.16 0.03 0.00 0.01 0.09 0.07
8.2: 0.14 0.02 0.00 0.00 0.09 0.05
8.4: 0.19 0.03 0.00 0.00 0.09 0.10
8.6: 0.18 0.03 0.00 0.00 0.08 0.10
8.8: 0.16 0.02 0.00 0.00 0.07 0.09
9.0: 0.20 0.03 0.00 0.00 0.12 0.09
9.2: 0.21 0.03 0.00 0.00 0.13 0.07
9.4: 0.23 0.04 0.00 0.00 0.11 0.12
9.6: 0.24 0.04 0.00 0.00 0.11 0.13
9.8: 0.24 0.04 0.00 0.00 0.13 0.11
10.0: 0.26 0.04 0.00 0.00 0.14 0.12
10.2: 0.25 0.04 0.00 0.00 0.12 0.13
10.4: 0.30 0.04 0.00 0.00 0.17 0.13

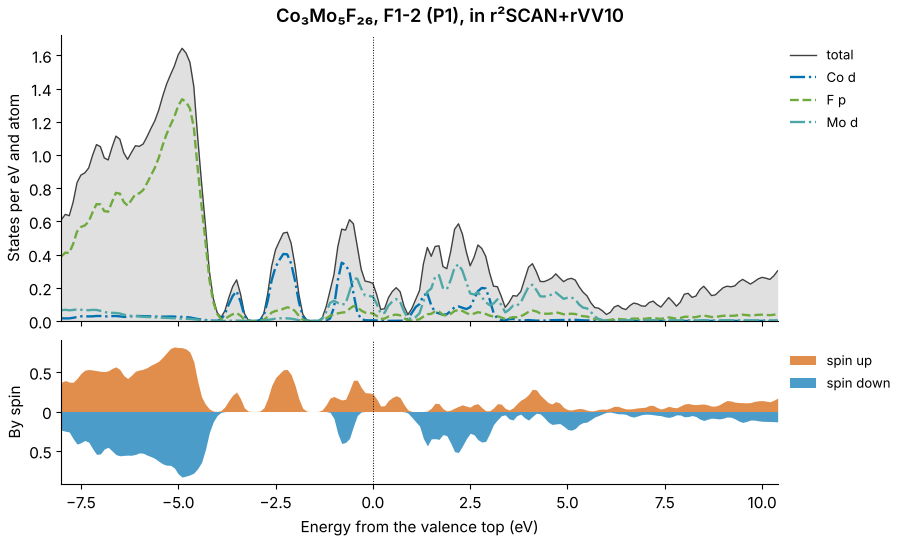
Density of states of F1-2, smeared by 0.1 eV. The gap on the k-mesh is 0.05 eV. The valence top has most weight on Mo d, and the conduction bottom on Mo d. No bands along a path were calculated for this cell of 34 atoms.

F1-SQS, a special quasirandom structure of polymorph F1, has 34 atoms in the cell that was calculated.
Relaxed:
P1; a 4.979, b 7.285, c 12.069, α 103.7, β 90.9, γ 91.6
Co 0.000 0.999 0.499
Co 0.991 0.502 0.504
Co 0.011 0.779 0.990
Mo 0.500 0.645 0.743
Mo 0.483 0.365 0.268
Mo 0.513 0.144 0.732
Mo 0.485 0.861 0.260
Mo 0.975 0.248 0.017
F 0.310 0.656 0.883
F 0.202 0.261 0.793
F 0.165 0.239 0.172
F 0.289 0.847 0.118
F 0.716 0.163 0.878
F 0.804 0.765 0.836
F 0.310 0.605 0.253
F 0.800 0.490 0.353
F 0.661 0.873 0.405
F 0.822 0.016 0.653
F 0.127 0.751 0.499
F 0.782 0.754 0.177
F 0.188 0.521 0.657
F 0.192 0.030 0.949
F 0.867 0.249 0.505
F 0.790 0.015 0.049
F 0.335 0.890 0.732
F 0.308 0.369 0.008
F 0.685 0.400 0.740
F 0.304 0.376 0.409
F 0.176 0.978 0.343
F 0.354 0.117 0.582
F 0.884 0.503 0.981
F 0.654 0.122 0.275
F 0.700 0.365 0.131
F 0.679 0.632 0.601
Co has 6 F at 1.93–2.18 Å; Mo has 6 or 7 F at 1.86–2.10 Å.
By those neighbours, the Co polyhedra share corners with one another and form isolated groups and chains; the Mo polyhedra share corners with one another and form sheets. All the bonds between cations and anions together form a three-dimensional network.
Volume 12.50 Å³/atom. Energy +21.9 meV/atom above DFT's lowest, where the learned potential had +32.6 above its own lowest of these.
On the final k-mesh, 7×5×3, the largest force is 0.063 eV/Å.
It is a metal, with 0.200 states per eV and atom at the Fermi level (0.140 up and 0.060 down), whose weight in the atoms' spheres is 51% Mo d, 29% Co d and 20% F p.
The net moment's size is 19.27 μB for the 34 atoms, with F 0.03 to 0.10, Co 2.74 to 2.77 and Mo 1.40 to 1.81 in the atoms' spheres.
The relaxation and the bands in r²SCAN+rVV10 took 365.1 CPU core-hours.

F2-1, one ordering of polymorph F2, has 34 atoms in the cell that was calculated.
Its relaxation, from the learned potential's structure, with the volume in Å³/atom, the pressure in GPa, the largest force in eV/Å and the energy in meV/atom above the last step's:
12.824 +1.46 0.622 +4.50
12.569 +2.03 0.595 +3.73
12.596 +0.14 0.173 +0.38
12.615 -0.14 0.076 +0.38
12.631 -0.09 0.073 +0.13
12.611 -0.04 0.047 +0.06
12.607 +0.05 0.021 0.00
Relaxed:
P1; a 7.516, b 7.517, c 7.622, α 89.4, β 89.1, γ 84.6
Co 0.549 0.958 0.878
Co 0.065 0.880 0.397
Co 0.984 0.394 0.920
Mo 0.467 0.476 0.401
Mo 0.063 0.876 0.894
Mo 0.557 0.967 0.378
Mo 0.466 0.472 0.896
Mo 0.979 0.390 0.418
F 0.243 0.358 0.343
F 0.995 0.142 0.483
F 0.037 0.448 0.654
F 0.802 0.936 0.940
F 0.919 0.331 0.181
F 0.951 0.638 0.350
F 0.127 0.912 0.145
F 0.805 0.953 0.311
F 0.522 0.213 0.943
F 0.498 0.906 0.143
F 0.011 0.140 0.861
F 0.513 0.546 0.148
F 0.000 0.832 0.644
F 0.241 0.379 0.986
F 0.566 0.699 0.823
F 0.608 0.025 0.616
F 0.966 0.650 0.978
F 0.728 0.416 0.862
F 0.293 0.973 0.823
F 0.717 0.404 0.491
F 0.257 0.662 0.849
F 0.545 0.230 0.304
F 0.276 0.663 0.424
F 0.589 0.703 0.448
F 0.307 0.996 0.436
F 0.414 0.396 0.648
Co has 6 or 7 F at 1.95–2.18 Å; Mo has 6 or 7 F at 1.91–2.10 Å.
By those neighbours, no two Co share an anion; the Mo polyhedra share corners with one another and form a three-dimensional network. All the bonds between cations and anions together form a three-dimensional network.

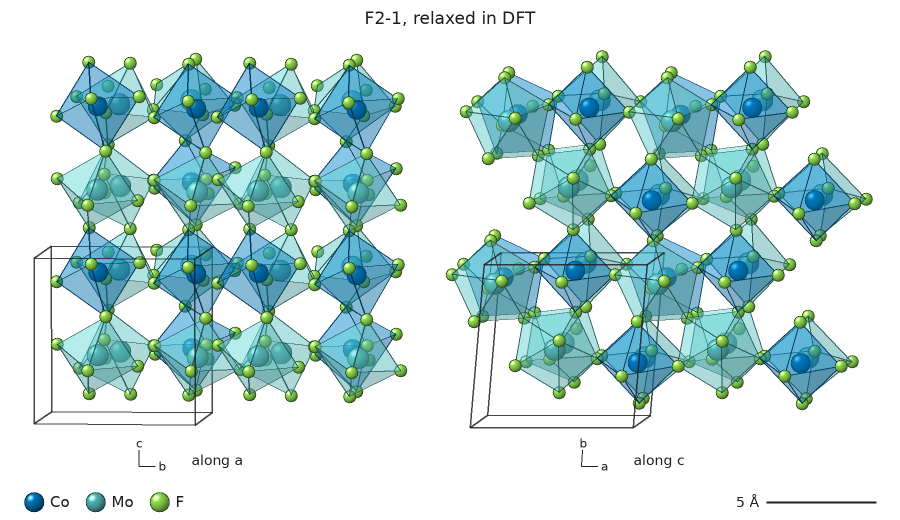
F2-1, relaxed in DFT, seen along a (left) and along c (right), with its conventional cell outlined. Polyhedra are drawn round Co and Mo.

Volume 12.61 Å³/atom. Energy +2.8 meV/atom above DFT's lowest, where the learned potential had +6.5 above its own lowest of these.
On the final k-mesh, 3×3×3, the largest force is 0.035 eV/Å.
The gap is 0.44 eV, and the smallest direct one 0.47 eV.
The valence top lies at k = (0.000, 0.000, 0.000) in the calculated cell's axes in the up spin, and is 70% Mo d, 24% F p and 5% Co d. Its inverse masses along x, y and z are 0.08, 0.09 and 0.17 per electron mass.
The conduction bottom lies at k = (-0.333, -0.333, 0.333) in the calculated cell's axes in the up spin, and is 77% Mo d and 21% F p. Its inverse masses along x, y and z are 0.06, 0.06 and 0.10 per electron mass.
The net moment's size is 19.00 μB for the 34 atoms, with F 0.02 to 0.08, Co 2.71 to 2.74 and Mo 1.52 to 1.61 in the atoms' spheres.
The relaxation and the bands in r²SCAN+rVV10 took 62.83 CPU core-hours.
The density of states per eV and atom, smeared by 0.1 eV, against the energy in eV from the valence top. An orbital's share counts only what lies in the atoms' spheres. Energies with no states are left out. Columns: total, F p, Co d, Mo d, up, down.
-8.0: 0.69 0.44 0.02 0.07 0.40 0.30
-7.8: 0.72 0.47 0.02 0.06 0.43 0.29
-7.6: 0.88 0.58 0.02 0.07 0.43 0.45
-7.4: 0.87 0.58 0.02 0.06 0.40 0.46
-7.2: 0.86 0.57 0.02 0.06 0.47 0.39
-7.0: 0.96 0.65 0.03 0.06 0.50 0.46
-6.8: 0.92 0.63 0.03 0.04 0.48 0.44
-6.6: 0.99 0.69 0.03 0.03 0.53 0.46
-6.4: 1.02 0.73 0.03 0.03 0.50 0.52
-6.2: 1.03 0.75 0.03 0.03 0.48 0.55
-6.0: 0.94 0.69 0.02 0.02 0.44 0.51
-5.8: 0.91 0.68 0.02 0.02 0.41 0.50
-5.6: 1.05 0.80 0.03 0.02 0.57 0.48
-5.4: 1.24 0.96 0.03 0.02 0.70 0.54
-5.2: 1.33 1.05 0.02 0.02 0.67 0.66
-5.0: 1.36 1.09 0.02 0.02 0.65 0.71
-4.8: 1.33 1.08 0.03 0.01 0.61 0.72
-4.6: 1.18 0.96 0.03 0.01 0.58 0.60
-4.4: 1.00 0.81 0.03 0.01 0.41 0.59
-4.2: 0.59 0.48 0.02 0.00 0.18 0.41
-4.0: 0.37 0.30 0.01 0.00 0.14 0.23
-3.8: 0.25 0.20 0.01 0.00 0.09 0.15
-3.6: 0.21 0.17 0.02 0.00 0.10 0.10
-3.4: 0.25 0.15 0.08 0.00 0.12 0.13
-3.2: 0.28 0.08 0.18 0.00 0.27 0.01
-3.0: 0.17 0.06 0.10 0.00 0.17 0.00
-2.8: 0.03 0.01 0.02 0.00 0.03 0.00
-2.6: 0.03 0.00 0.02 0.00 0.03 0.00
-2.4: 0.27 0.03 0.20 0.02 0.27 0.00
-2.2: 0.42 0.06 0.31 0.02 0.42 0.00
-2.0: 0.55 0.08 0.41 0.02 0.55 0.00
-1.8: 0.33 0.05 0.25 0.01 0.33 0.00
-1.6: 0.10 0.02 0.02 0.05 0.10 0.00
-1.4: 0.12 0.02 0.01 0.08 0.12 0.00
-1.2: 0.09 0.02 0.00 0.05 0.09 0.00
-1.0: 0.04 0.00 0.01 0.01 0.02 0.02
-0.8: 0.52 0.07 0.19 0.19 0.30 0.22
-0.6: 0.59 0.10 0.11 0.30 0.47 0.11
-0.4: 0.52 0.04 0.36 0.07 0.10 0.42
-0.2: 0.27 0.04 0.10 0.10 0.15 0.12
0.0: 0.13 0.03 0.00 0.08 0.13 0.00
0.2: 0.01 0.00 0.00 0.01 0.01 0.00
0.4: 0.16 0.03 0.00 0.10 0.16 0.00
0.6: 0.12 0.02 0.00 0.08 0.12 0.00
1.0: 0.06 0.01 0.01 0.03 0.04 0.02
1.2: 0.44 0.04 0.15 0.19 0.10 0.34
1.4: 0.48 0.05 0.12 0.24 0.05 0.43
1.6: 0.41 0.05 0.05 0.25 0.17 0.24
1.8: 0.48 0.04 0.14 0.23 0.08 0.40
2.0: 0.48 0.05 0.12 0.24 0.01 0.47
2.2: 0.46 0.05 0.09 0.25 0.08 0.38
2.4: 0.37 0.05 0.06 0.21 0.11 0.25
2.6: 0.43 0.06 0.05 0.26 0.13 0.30
2.8: 0.46 0.08 0.03 0.29 0.22 0.24
3.0: 0.20 0.03 0.05 0.10 0.05 0.15
3.2: 0.15 0.02 0.03 0.08 0.00 0.15
3.4: 0.22 0.03 0.04 0.12 0.06 0.16
3.6: 0.28 0.04 0.08 0.13 0.07 0.21
3.8: 0.30 0.04 0.08 0.14 0.12 0.18
4.0: 0.35 0.07 0.02 0.21 0.18 0.17
4.2: 0.29 0.06 0.01 0.18 0.17 0.13
4.4: 0.29 0.06 0.01 0.19 0.20 0.09
4.6: 0.22 0.04 0.01 0.14 0.08 0.14
4.8: 0.16 0.03 0.01 0.10 0.01 0.15
5.0: 0.08 0.01 0.00 0.04 0.02 0.06
5.2: 0.13 0.02 0.01 0.07 0.01 0.11
5.4: 0.20 0.03 0.01 0.09 0.05 0.16
5.6: 0.10 0.02 0.01 0.04 0.02 0.08
5.8: 0.08 0.01 0.00 0.01 0.03 0.05
6.0: 0.03 0.00 0.00 0.00 0.01 0.02

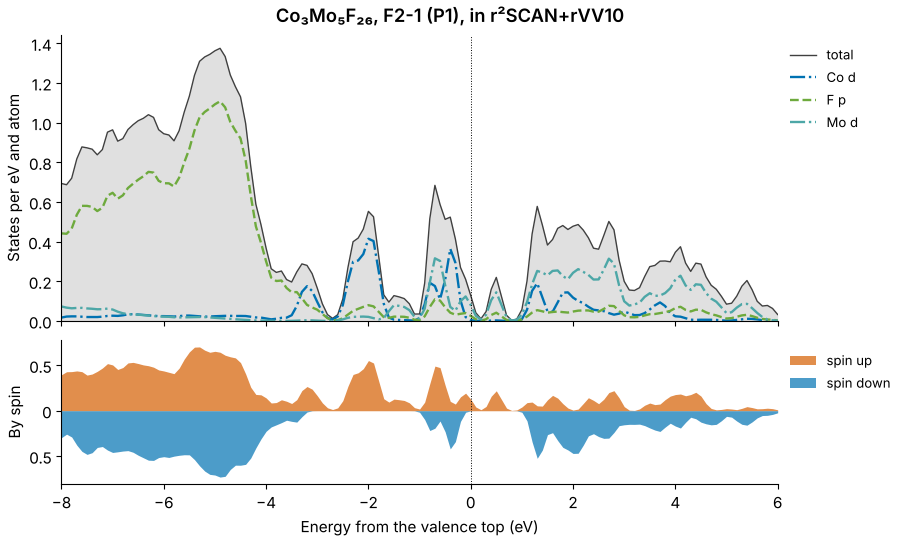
Density of states of F2-1, smeared by 0.1 eV. The gap on the k-mesh is 0.44 eV. The valence top has most weight on Mo d, and the conduction bottom on Mo d. No bands along a path were calculated for this cell of 34 atoms.

F2-2, an ordering of polymorph F2, has 34 atoms in the cell that was calculated.
Relaxed:
Cm; a 11.294, b 10.085, c 7.581, α 90.0, β 90.6, γ 90.0
Co 2a 0.051 0.500 0.113
Co 4b 0.763 0.307 0.605
Mo 2a 0.486 0.500 0.084
Mo 4b 0.768 0.297 0.103
Mo 2a 0.056 0.500 0.612
Mo 2a 0.473 0.500 0.585
F 4b 0.084 0.137 0.647
F 4b 0.360 0.634 0.523
F 2a 0.543 0.500 0.339
F 4b 0.170 0.637 0.059
F 2a 0.413 0.500 0.836
F 4b 0.823 0.291 0.854
F 4b 0.167 0.631 0.685
F 2a 0.997 0.500 0.850
F 4b 0.868 0.137 0.167
F 4b 0.712 0.298 0.352
F 4b 0.104 0.143 0.012
F 4b 0.930 0.638 0.162
F 2a 0.115 0.500 0.373
F 2a 0.755 0.500 0.128
F 2a 0.776 0.500 0.618
F 4b 0.957 0.641 0.544
Co has 6 or 7 F at 1.96–2.31 Å; Mo has 6 or 7 F at 1.87–2.06 Å.
By those neighbours, the Co polyhedra share corners with one another and form isolated groups; the Mo polyhedra share corners with one another and form isolated groups and a three-dimensional network. All the bonds between cations and anions together form a three-dimensional network.
Volume 12.70 Å³/atom. Energy +17.5 meV/atom above DFT's lowest, where the learned potential had +24.0 above its own lowest of these.
On the final k-mesh, 5×5×5, the largest force is 0.036 eV/Å.
It is a metal, with 0.179 states per eV and atom at the Fermi level (0.170 up and 0.009 down), whose weight in the atoms' spheres is 70% Mo d, 23% F p and 6% Co d.
The net moment's size is 19.00 μB for the 34 atoms, with F 0.02 to 0.09, Co 2.72 to 2.74 and Mo 0.90 to 2.19 in the atoms' spheres.
The relaxation and the bands in r²SCAN+rVV10 took 14485 s on 60 CPU cores (AMD EPYC), not counting earlier runs of it.

F3-1, one ordering of polymorph F3, has 34 atoms in the cell that was calculated.
Its relaxation, from the learned potential's structure, with the volume in Å³/atom, the pressure in GPa, the largest force in eV/Å and the energy in meV/atom above the last step's:
13.412 +1.38 0.620 +2.97
13.145 +2.00 0.652 +3.08
13.323 +0.09 0.104 +0.04
13.293 +0.08 0.043 +0.04
13.294 +0.02 0.020 0.00
Relaxed:
P1; a 7.668, b 7.695, c 9.299, α 112.7, β 112.6, γ 93.8
Co 0.717 0.239 0.479
Co 0.977 0.999 0.999
Co 0.453 0.474 0.950
Mo 0.238 0.760 0.520
Mo 0.974 0.496 0.993
Mo 0.462 0.984 0.968
Mo 0.234 0.256 0.513
Mo 0.719 0.741 0.483
F 0.843 0.369 0.735
F 0.655 0.980 0.489
F 0.476 0.948 0.735
F 0.213 0.791 0.736
F 0.111 0.628 0.262
F 0.284 0.983 0.467
F 0.589 0.107 0.221
F 0.958 0.181 0.471
F 0.231 0.069 0.999
F 0.723 0.928 0.996
F 0.040 0.744 0.997
F 0.910 0.251 0.993
F 0.786 0.506 0.484
F 0.593 0.619 0.236
F 0.459 0.656 0.480
F 0.974 0.819 0.476
F 0.139 0.484 0.471
F 0.424 0.493 0.723
F 0.465 0.287 0.467
F 0.258 0.227 0.723
F 0.545 0.253 0.005
F 0.414 0.749 0.000
F 0.218 0.447 0.997
F 0.737 0.552 0.002
F 0.848 0.866 0.737
F 0.103 0.129 0.256
Co has 6 or 7 F at 1.95–2.19 Å; Mo has 6 or 7 F at 1.90–2.12 Å.
By those neighbours, no two Co share an anion; the Mo polyhedra share corners and edges with one another and form sheets. All the bonds between cations and anions together form a three-dimensional network.

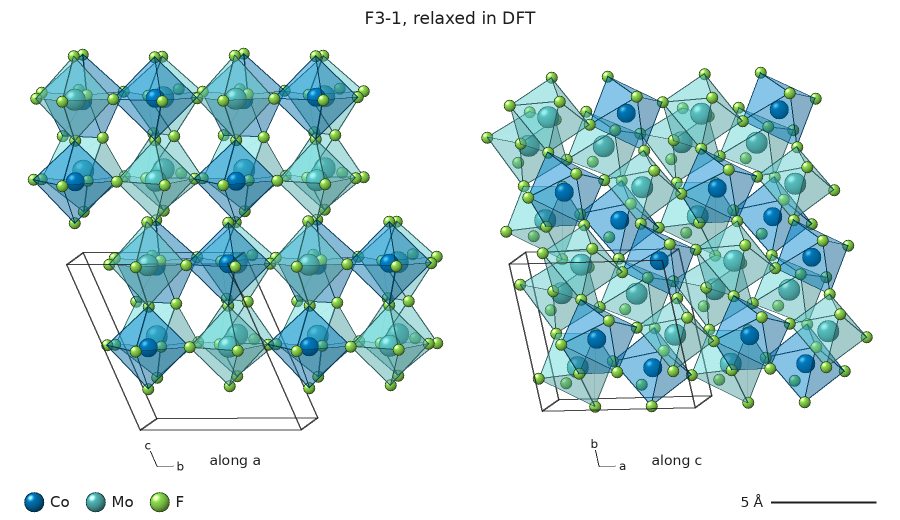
F3-1, relaxed in DFT, seen along a (left) and along c (right), with its conventional cell outlined. Polyhedra are drawn round Co and Mo.

Volume 13.29 Å³/atom. Energy +4.7 meV/atom above DFT's lowest, where the learned potential had +7.0 above its own lowest of these.
On the final k-mesh, 4×4×3, the largest force is 0.025 eV/Å.
The gap is 0.66 eV, and the smallest direct one 0.70 eV.
The valence top lies at k = (0.000, 0.000, 0.000) in the calculated cell's axes in the up spin, and is 68% Mo d, 25% F p and 6% Co d. Its inverse masses along x, y and z are 0.16, 0.21 and 0.01 per electron mass.
The conduction bottom lies at k = (0.500, 0.500, 0.000) in the calculated cell's axes in the up spin, and is 77% Mo d and 21% F p. Its inverse masses along x, y and z are 0.17, 0.01 and 0.00 per electron mass.
The net moment's size is 19.00 μB for the 34 atoms, with F 0.02 to 0.09, Co 2.72 to 2.73 and Mo 1.53 to 1.58 in the atoms' spheres.
The relaxation and the bands in r²SCAN+rVV10 took 72.42 CPU core-hours.
The density of states per eV and atom, smeared by 0.1 eV, against the energy in eV from the valence top. An orbital's share counts only what lies in the atoms' spheres. Energies with no states are left out. Columns: total, F p, Co d, Mo d, up, down.
-8.0: 0.60 0.39 0.01 0.07 0.34 0.27
-7.8: 0.65 0.42 0.02 0.06 0.39 0.26
-7.6: 0.65 0.42 0.02 0.06 0.37 0.28
-7.4: 0.73 0.48 0.02 0.06 0.37 0.36
-7.2: 0.83 0.55 0.02 0.06 0.40 0.43
-7.0: 0.92 0.60 0.02 0.06 0.53 0.39
-6.8: 0.98 0.65 0.03 0.06 0.53 0.45
-6.6: 0.99 0.67 0.03 0.05 0.54 0.45
-6.4: 1.04 0.73 0.03 0.04 0.53 0.51
-6.2: 1.00 0.72 0.03 0.03 0.40 0.60
-6.0: 0.98 0.71 0.03 0.02 0.43 0.54
-5.8: 0.92 0.67 0.03 0.02 0.47 0.45
-5.6: 0.98 0.73 0.03 0.02 0.50 0.48
-5.4: 1.09 0.82 0.03 0.02 0.55 0.54
-5.2: 1.18 0.91 0.02 0.02 0.61 0.57
-5.0: 1.32 1.05 0.02 0.02 0.68 0.65
-4.8: 1.40 1.13 0.02 0.02 0.68 0.72
-4.6: 1.31 1.06 0.02 0.01 0.64 0.67
-4.4: 1.22 0.99 0.03 0.01 0.60 0.62
-4.2: 1.01 0.83 0.02 0.01 0.46 0.56
-4.0: 0.74 0.61 0.01 0.00 0.27 0.48
-3.8: 0.57 0.47 0.01 0.00 0.23 0.34
-3.6: 0.26 0.22 0.00 0.00 0.02 0.24
-3.4: 0.12 0.07 0.04 0.00 0.06 0.06
-3.2: 0.14 0.04 0.09 0.00 0.14 0.00
-3.0: 0.09 0.03 0.06 0.00 0.09 0.00
-2.8: 0.01 0.00 0.01 0.00 0.01 0.00
-2.6: 0.14 0.03 0.09 0.00 0.14 0.00
-2.4: 0.18 0.04 0.12 0.01 0.18 0.00
-2.2: 0.24 0.04 0.17 0.01 0.24 0.00
-2.0: 0.46 0.06 0.35 0.02 0.46 0.00
-1.8: 0.58 0.06 0.46 0.02 0.58 0.00
-1.6: 0.29 0.04 0.23 0.00 0.29 0.00
-1.4: 0.04 0.01 0.01 0.02 0.04 0.00
-1.2: 0.17 0.03 0.01 0.11 0.17 0.00
-1.0: 0.09 0.02 0.00 0.06 0.09 0.00
-0.6: 0.14 0.02 0.03 0.07 0.10 0.04
-0.4: 0.56 0.06 0.26 0.17 0.26 0.30
-0.2: 0.92 0.12 0.39 0.31 0.47 0.44
0.0: 0.43 0.07 0.10 0.21 0.33 0.11
0.2: 0.01 0.00 0.00 0.01 0.01 0.00
0.6: 0.09 0.02 0.00 0.06 0.09 0.00
0.8: 0.18 0.03 0.00 0.12 0.18 0.00
1.0: 0.15 0.02 0.00 0.10 0.15 0.00
1.2: 0.09 0.01 0.05 0.02 0.02 0.06
1.4: 0.24 0.01 0.14 0.05 0.00 0.24
1.6: 0.38 0.04 0.05 0.22 0.00 0.38
1.8: 0.32 0.04 0.02 0.21 0.02 0.30
2.0: 0.39 0.05 0.08 0.21 0.16 0.23
2.2: 0.58 0.06 0.17 0.27 0.16 0.42
2.4: 0.52 0.06 0.11 0.27 0.12 0.40
2.6: 0.55 0.07 0.07 0.33 0.08 0.48
2.8: 0.36 0.05 0.06 0.20 0.03 0.32
3.0: 0.25 0.03 0.04 0.14 0.02 0.23
3.2: 0.34 0.05 0.06 0.19 0.10 0.24
3.4: 0.32 0.05 0.03 0.19 0.16 0.16
3.6: 0.22 0.03 0.05 0.11 0.08 0.14
3.8: 0.33 0.04 0.09 0.15 0.16 0.17
4.0: 0.22 0.03 0.04 0.11 0.11 0.11
4.2: 0.29 0.05 0.02 0.18 0.13 0.16
4.4: 0.29 0.05 0.02 0.17 0.16 0.13
4.6: 0.34 0.06 0.01 0.21 0.19 0.15
4.8: 0.24 0.05 0.01 0.15 0.09 0.15
5.0: 0.15 0.03 0.01 0.08 0.03 0.12
5.2: 0.15 0.03 0.01 0.07 0.01 0.13
5.4: 0.11 0.02 0.00 0.05 0.01 0.10
5.6: 0.13 0.02 0.01 0.06 0.02 0.10
5.8: 0.15 0.02 0.01 0.05 0.04 0.11
6.0: 0.10 0.01 0.01 0.03 0.03 0.07

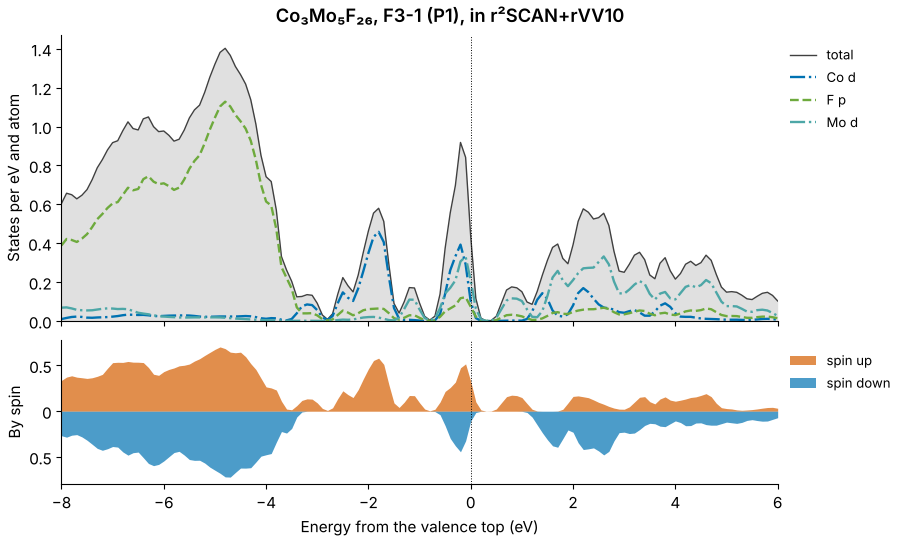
Density of states of F3-1, smeared by 0.1 eV. The gap on the k-mesh is 0.66 eV. The valence top has most weight on Mo d, and the conduction bottom on Mo d. No bands along a path were calculated for this cell of 34 atoms.

F3-2, an ordering of polymorph F3, has 34 atoms in the cell that was calculated.
Its relaxation, from the learned potential's structure, with the volume in Å³/atom, the pressure in GPa, the largest force in eV/Å and the energy in meV/atom above the last step's:
13.292 +1.42 0.604 +3.58
13.028 +1.84 0.615 +3.14
13.113 +0.12 0.115 +0.34
13.089 -0.06 0.074 +0.27
13.050 +0.01 0.065 +0.10
12.972 +0.17 0.084 +0.20
12.973 +0.09 0.033 0.00
Relaxed:
P1; a 7.606, b 7.704, c 9.140, α 112.2, β 112.1, γ 95.5
Co 0.026 0.497 0.997
Co 0.494 0.974 0.955
Co 0.761 0.740 0.481
Mo 0.771 0.241 0.481
Mo 0.016 0.993 0.992
Mo 0.507 0.484 0.970
Mo 0.274 0.758 0.515
Mo 0.283 0.261 0.517
F 0.953 0.379 0.733
F 0.826 0.478 0.461
F 0.248 0.768 0.723
F 0.521 0.940 0.729
F 0.114 0.628 0.254
F 0.181 0.467 0.457
F 0.593 0.111 0.235
F 0.554 0.338 0.534
F 0.786 0.946 0.030
F 0.247 0.065 0.965
F 0.947 0.221 0.972
F 0.092 0.772 0.017
F 0.714 0.009 0.506
F 0.676 0.630 0.223
F 0.023 0.833 0.495
F 0.484 0.662 0.449
F 0.328 0.996 0.467
F 0.304 0.231 0.733
F 0.995 0.149 0.434
F 0.432 0.513 0.737
F 0.467 0.746 0.014
F 0.581 0.264 0.013
F 0.757 0.516 0.942
F 0.285 0.454 0.030
F 0.859 0.824 0.735
F 0.206 0.152 0.260
Co has 6 or 7 F at 1.95–2.14 Å; Mo has 6 or 7 F at 1.91–2.14 Å.
By those neighbours, no two Co share an anion; the Mo polyhedra share corners and edges with one another and form sheets. All the bonds between cations and anions together form a three-dimensional network.

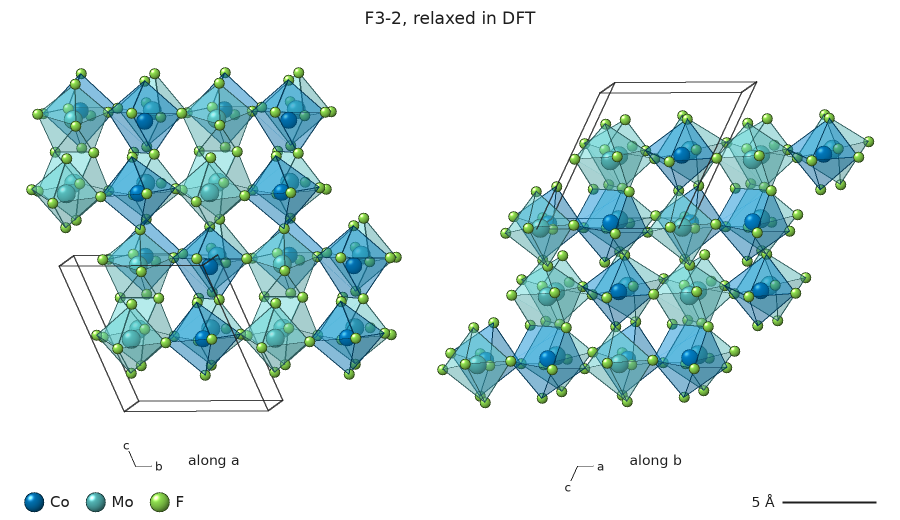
F3-2, relaxed in DFT, seen along a (left) and along b (right), with its conventional cell outlined. Polyhedra are drawn round Co and Mo.

Volume 12.97 Å³/atom. Energy +7.0 meV/atom above DFT's lowest, where the learned potential had +10.2 above its own lowest of these.
On the final k-mesh, 4×4×3, the largest force is 0.033 eV/Å.
The gap is 0.58 eV, and the smallest direct one 0.62 eV.
The valence top lies at k = (0.000, 0.000, 0.000) in the calculated cell's axes in the up spin, and is 70% Mo d, 25% F p and 5% Co d. Its inverse masses along x, y and z are 0.19, 0.16 and 0.05 per electron mass.
The conduction bottom lies at k = (0.250, 0.500, 0.333) in the calculated cell's axes in the up spin, and is 77% Mo d and 22% F p. Its inverse masses along x, y and z are -0.01, 0.15 and 0.02 per electron mass.
The net moment's size is 19.00 μB for the 34 atoms, with F 0.02 to 0.10, Co 2.72 and Mo 1.53 to 1.58 in the atoms' spheres.
The relaxation and the bands in r²SCAN+rVV10 took 147.65 CPU core-hours.
The density of states per eV and atom, smeared by 0.1 eV, against the energy in eV from the valence top. An orbital's share counts only what lies in the atoms' spheres. Energies with no states are left out. Columns: total, F p, Co d, Mo d, up, down.
-8.0: 0.54 0.35 0.01 0.06 0.28 0.25
-7.8: 0.60 0.39 0.02 0.06 0.35 0.25
-7.6: 0.70 0.46 0.02 0.06 0.42 0.28
-7.4: 0.81 0.54 0.02 0.06 0.39 0.41
-7.2: 0.84 0.55 0.02 0.06 0.40 0.43
-7.0: 0.90 0.59 0.02 0.06 0.53 0.37
-6.8: 0.97 0.64 0.03 0.06 0.54 0.43
-6.6: 0.99 0.68 0.03 0.05 0.51 0.48
-6.4: 1.02 0.71 0.03 0.04 0.50 0.52
-6.2: 1.01 0.73 0.03 0.03 0.46 0.56
-6.0: 1.02 0.74 0.03 0.02 0.46 0.56
-5.8: 0.91 0.67 0.03 0.02 0.46 0.46
-5.6: 0.96 0.72 0.03 0.02 0.49 0.47
-5.4: 1.11 0.85 0.03 0.02 0.57 0.54
-5.2: 1.24 0.97 0.02 0.02 0.64 0.61
-5.0: 1.32 1.04 0.03 0.02 0.65 0.67
-4.8: 1.34 1.08 0.02 0.02 0.66 0.68
-4.6: 1.27 1.03 0.02 0.01 0.66 0.61
-4.4: 1.28 1.05 0.02 0.01 0.60 0.68
-4.2: 1.02 0.83 0.03 0.01 0.41 0.61
-4.0: 0.64 0.52 0.01 0.00 0.26 0.38
-3.8: 0.42 0.34 0.01 0.00 0.12 0.30
-3.6: 0.24 0.20 0.01 0.00 0.09 0.16
-3.4: 0.22 0.13 0.06 0.00 0.10 0.12
-3.2: 0.17 0.06 0.10 0.00 0.16 0.01
-3.0: 0.03 0.01 0.02 0.00 0.03 0.00
-2.8: 0.02 0.00 0.01 0.00 0.02 0.00
-2.6: 0.15 0.04 0.10 0.01 0.15 0.00
-2.4: 0.22 0.05 0.15 0.01 0.22 0.00
-2.2: 0.35 0.06 0.24 0.02 0.35 0.00
-2.0: 0.48 0.06 0.37 0.02 0.48 0.00
-1.8: 0.49 0.05 0.39 0.01 0.49 0.00
-1.6: 0.20 0.03 0.16 0.00 0.20 0.00
-1.4: 0.06 0.01 0.01 0.03 0.06 0.00
-1.2: 0.20 0.04 0.01 0.13 0.20 0.00
-1.0: 0.04 0.01 0.00 0.03 0.04 0.00
-0.8: 0.02 0.00 0.00 0.01 0.01 0.00
-0.6: 0.31 0.04 0.13 0.11 0.16 0.14
-0.4: 0.57 0.07 0.25 0.19 0.29 0.28
-0.2: 0.87 0.12 0.36 0.30 0.47 0.40
0.0: 0.29 0.05 0.05 0.15 0.23 0.05
0.2: 0.01 0.00 0.00 0.00 0.01 0.00
0.4: 0.02 0.00 0.00 0.01 0.02 0.00
0.6: 0.12 0.02 0.00 0.08 0.12 0.00
0.8: 0.14 0.03 0.00 0.09 0.14 0.00
1.0: 0.15 0.02 0.00 0.10 0.15 0.00
1.2: 0.11 0.01 0.07 0.02 0.02 0.09
1.4: 0.31 0.02 0.15 0.10 0.00 0.31
1.6: 0.38 0.04 0.04 0.24 0.00 0.38
1.8: 0.34 0.04 0.03 0.21 0.09 0.26
2.0: 0.40 0.04 0.11 0.19 0.11 0.29
2.2: 0.50 0.05 0.15 0.23 0.11 0.39
2.4: 0.49 0.06 0.09 0.27 0.09 0.40
2.6: 0.58 0.07 0.08 0.34 0.11 0.47
2.8: 0.37 0.05 0.08 0.20 0.05 0.32
3.0: 0.27 0.04 0.05 0.14 0.06 0.21
3.2: 0.33 0.05 0.03 0.20 0.15 0.18
3.4: 0.25 0.04 0.01 0.15 0.11 0.13
3.6: 0.28 0.04 0.07 0.14 0.10 0.17
3.8: 0.27 0.03 0.09 0.11 0.08 0.19
4.0: 0.26 0.04 0.03 0.15 0.12 0.14
4.2: 0.31 0.05 0.02 0.19 0.17 0.14
4.4: 0.31 0.06 0.01 0.19 0.18 0.12
4.6: 0.30 0.06 0.01 0.19 0.17 0.13
4.8: 0.20 0.04 0.01 0.12 0.05 0.16
5.0: 0.17 0.03 0.01 0.09 0.03 0.14
5.2: 0.12 0.02 0.00 0.06 0.01 0.11
5.4: 0.13 0.02 0.01 0.06 0.01 0.12
5.6: 0.13 0.02 0.01 0.06 0.02 0.11
5.8: 0.13 0.02 0.01 0.04 0.04 0.09
6.0: 0.08 0.01 0.00 0.01 0.03 0.04

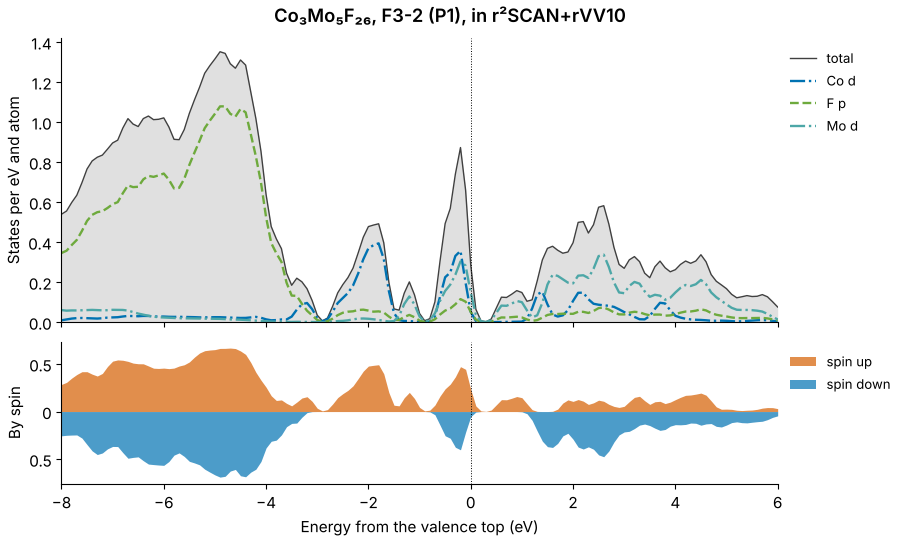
Density of states of F3-2, smeared by 0.1 eV. The gap on the k-mesh is 0.58 eV. The valence top has most weight on Mo d, and the conduction bottom on Mo d. No bands along a path were calculated for this cell of 34 atoms.

S197, an ordered state, has 34 atoms in the cell that was calculated.
Relaxed:
P1; a 5.481, b 7.818, c 11.369, α 70.1, β 89.9, γ 88.7
Co 0.972 0.388 0.413
Co 0.493 0.754 0.675
Co 0.990 0.150 0.913
Mo 0.492 0.023 0.167
Mo 0.461 0.527 0.156
Mo 0.990 0.879 0.425
Mo 0.484 0.259 0.665
Mo 0.003 0.621 0.936
F 0.180 0.081 0.071
F 0.333 0.469 0.007
F 0.789 0.717 0.790
F 0.028 0.436 0.854
F 0.128 0.652 0.098
F 0.681 0.094 0.008
F 0.467 0.492 0.691
F 0.688 0.784 0.522
F 0.660 0.374 0.511
F 0.750 0.489 0.262
F 0.041 0.648 0.400
F 0.802 0.210 0.756
F 0.306 0.971 0.334
F 0.268 0.723 0.817
F 0.921 0.121 0.432
F 0.989 0.880 0.911
F 0.450 0.753 0.199
F 0.906 0.404 0.059
F 0.546 0.264 0.189
F 0.172 0.797 0.579
F 0.169 0.306 0.568
F 0.267 0.405 0.307
F 0.674 0.679 0.012
F 0.507 0.024 0.641
F 0.309 0.156 0.819
F 0.817 0.958 0.262
Co has 6 F at 1.97–2.12 Å; Mo has 6 to 8 F at 1.88–2.14 Å.
By those neighbours, no two Co share an anion; the Mo polyhedra share corners and edges with one another and form isolated groups and sheets. All the bonds between cations and anions together form a three-dimensional network.
Volume 13.47 Å³/atom. Energy +14.1 meV/atom above DFT's lowest, where the learned potential had +16.0 above its own lowest of these.
On the final k-mesh, 4×3×2, the largest force is 0.031 eV/Å.
The gap is 0.29 eV, and the smallest direct one 0.30 eV.
The valence top lies at k = (0.000, 0.000, 0.500) in the calculated cell's axes in the up spin, and is 75% Mo d, 21% F p and 3% Co d. Its inverse masses along x, y and z are 0.19, 0.12 and 0.00 per electron mass.
The conduction bottom lies at k = (0.500, 0.333, 0.500) in the calculated cell's axes in the up spin, and is 78% Mo d and 21% F p. Its inverse masses along x, y and z are 0.04, 0.09 and 0.02 per electron mass.
The net moment's size is 19.00 μB for the 34 atoms, with F 0.01 to 0.09, Co 2.73 and Mo 0.84 to 2.15 in the atoms' spheres.
The relaxation and the bands in r²SCAN+rVV10 took 394.33 CPU core-hours.

S224, an ordered state, has 34 atoms in the cell that was calculated.
Relaxed:
P1; a 5.332, b 7.573, c 11.737, α 106.4, β 96.9, γ 90.1
Co 0.518 0.801 0.811
Co 0.006 0.172 0.599
Co 0.381 0.535 0.339
Mo 0.596 0.317 0.842
Mo 0.953 0.665 0.574
Mo 0.462 0.045 0.370
Mo 0.098 0.441 0.063
Mo 0.078 0.936 0.050
F 0.364 0.822 0.967
F 0.337 0.456 0.946
F 0.430 0.505 0.167
F 0.161 0.146 0.446
F 0.753 0.302 0.011
F 0.871 0.855 0.897
F 0.310 0.804 0.362
F 0.737 0.624 0.423
F 0.075 0.902 0.568
F 0.345 0.237 0.698
F 0.653 0.079 0.529
F 0.292 0.032 0.203
F 0.170 0.725 0.726
F 0.191 0.174 0.018
F 0.870 0.189 0.754
F 0.795 0.039 0.118
F 0.481 0.074 0.846
F 0.032 0.714 0.116
F 0.565 0.531 0.778
F 0.238 0.543 0.486
F 0.736 0.926 0.306
F 0.886 0.427 0.600
F 0.900 0.501 0.919
F 0.539 0.293 0.366
F 0.033 0.430 0.221
F 0.664 0.783 0.659
Co has 6 F at 1.95–2.18 Å; Mo has 6 or 7 F at 1.85–2.09 Å.
By those neighbours, no two Co share an anion; the Mo polyhedra share corners and edges with one another and form isolated groups and sheets. All the bonds between cations and anions together form a three-dimensional network.
Volume 13.27 Å³/atom. Energy +14.9 meV/atom above DFT's lowest, where the learned potential had +17.1 above its own lowest of these.
On the final k-mesh, 5×3×2, the largest force is 0.035 eV/Å.
The gap is 0.68 eV, and the smallest direct one 0.71 eV.
The valence top lies at k = (0.400, 0.000, 0.000) in the calculated cell's axes in the up spin, and is 71% Mo d and 26% F p. Its inverse masses along x, y and z are 0.02, 0.14 and 0.03 per electron mass.
The conduction bottom lies at k = (0.000, 0.333, 0.500) in the calculated cell's axes in the up spin, and is 78% Mo d and 20% F p. Its inverse masses along x, y and z are 0.03, 0.05 and 0.01 per electron mass.
The net moment's size is 19.00 μB for the 34 atoms, with F 0.01 to 0.09, Co 2.73 and Mo 1.47 to 1.60 in the atoms' spheres.
The relaxation and the bands in r²SCAN+rVV10 took 123.72 CPU core-hours.

S323, an ordered state, has 34 atoms in the cell that was calculated.
Its relaxation, from the learned potential's structure, with the volume in Å³/atom, the pressure in GPa, the largest force in eV/Å and the energy in meV/atom above the last step's:
13.926 +1.38 0.547 +13.09
13.649 +1.85 0.540 +12.89
13.769 -0.40 0.196 +10.77
13.790 -0.46 0.242 +11.09
13.728 +0.13 0.209 +10.50
13.687 +0.25 0.227 +10.28
13.638 -0.24 0.152 +9.91
13.648 -0.53 0.225 +8.70
13.648 -0.52 0.242 +9.02
13.376 +0.03 0.231 +8.84
13.310 +0.38 0.305 +6.05
13.261 +0.69 1.038 +5.27
13.321 +0.20 0.722 +3.86
13.406 0.00 0.330 +2.64
13.362 -0.62 0.363 +1.67
13.120 -0.23 0.463 +1.79
13.105 +0.48 0.210 +1.03
13.158 -0.83 0.533 +1.27
13.136 +0.10 0.252 +0.88
13.111 -0.10 0.245 +0.23
13.033 -0.16 0.202 +0.30
13.055 +0.27 0.060 +0.10
13.043 +0.12 0.136 +0.07
13.023 +0.09 0.066 +0.06
12.992 +0.18 0.094 +0.11
13.011 +0.33 0.053 +0.05
13.021 +0.23 0.048 0.00
13.028 +0.22 0.017 0.00
Relaxed:
P1; a 7.548, b 7.786, c 9.172, α 114.0, β 111.3, γ 94.2
Co 0.979 0.488 0.024
Co 0.741 0.725 0.508
Co 0.239 0.231 0.519
Mo 0.012 0.979 0.014
Mo 0.248 0.736 0.528
Mo 0.480 0.484 0.011
Mo 0.553 0.081 0.043
Mo 0.743 0.228 0.519
F 0.671 0.668 0.263
F 0.032 0.814 0.582
F 0.436 0.698 0.972
F 0.247 0.978 0.952
F 0.208 0.504 0.556
F 0.261 0.518 0.080
F 0.052 0.593 0.279
F 0.458 0.868 0.787
F 0.459 0.314 0.141
F 0.283 0.965 0.494
F 0.067 0.773 0.070
F 0.269 0.323 0.761
F 0.461 0.660 0.468
F 0.796 0.269 0.198
F 0.526 0.302 0.575
F 0.179 0.158 0.263
F 0.965 0.199 0.970
F 0.707 0.003 0.558
F 0.765 0.928 0.046
F 0.559 0.049 0.255
F 0.921 0.395 0.770
F 0.714 0.534 0.964
F 0.776 0.461 0.492
F 0.551 0.220 0.898
F 0.839 0.803 0.768
F 0.951 0.143 0.454
Co has 6 F at 1.95–2.09 Å; Mo has 6 or 7 F at 1.87–2.15 Å.
By those neighbours, no two Co share an anion; the Mo polyhedra share corners and edges with one another and form chains. All the bonds between cations and anions together form a three-dimensional network.

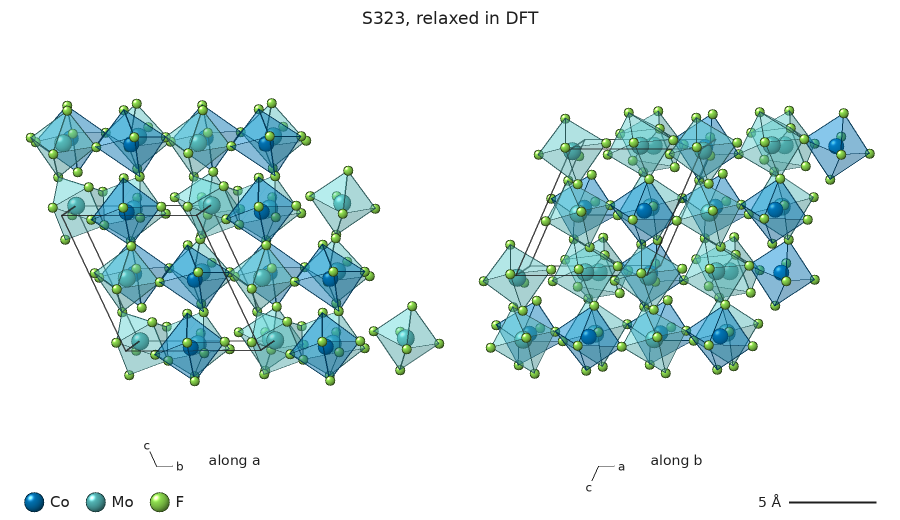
S323, relaxed in DFT, seen along a (left) and along b (right), with its conventional cell outlined. Polyhedra are drawn round Co and Mo.

Volume 13.03 Å³/atom. Energy +11.5 meV/atom above DFT's lowest, where the learned potential had +20.0 above its own lowest of these.
On the final k-mesh, 4×4×3, the largest force is 0.018 eV/Å.
The gap is 0.16 eV, and direct.
The valence top lies at k = (0.500, 0.500, 0.333) in the calculated cell's axes in the up spin, and is 73% Mo d and 25% F p. Its inverse masses along x, y and z are 0.09, 0.18 and 0.02 per electron mass.
The conduction bottom lies at k = (0.500, 0.500, 0.333) in the calculated cell's axes in the up spin, and is 79% Mo d and 20% F p. Its inverse masses along x, y and z are 0.23, 0.27 and 0.01 per electron mass.
The net moment's size is 19.00 μB for the 34 atoms, with F 0.02 to 0.09, Co 2.72 and Mo 1.54 to 1.56 in the atoms' spheres.
The relaxation and the bands in r²SCAN+rVV10 took 432.35 CPU core-hours.
The density of states per eV and atom, smeared by 0.1 eV, against the energy in eV from the valence top. An orbital's share counts only what lies in the atoms' spheres. Energies with no states are left out. Columns: total, F p, Co d, Mo d, up, down.
-8.0: 0.68 0.44 0.01 0.07 0.38 0.30
-7.8: 0.64 0.42 0.02 0.05 0.35 0.29
-7.6: 0.72 0.46 0.02 0.06 0.40 0.32
-7.4: 0.87 0.56 0.03 0.06 0.50 0.36
-7.2: 1.02 0.66 0.04 0.06 0.60 0.42
-7.0: 1.08 0.72 0.03 0.06 0.59 0.49
-6.8: 1.11 0.77 0.03 0.05 0.55 0.57
-6.6: 1.09 0.77 0.03 0.04 0.46 0.63
-6.4: 0.94 0.67 0.02 0.03 0.38 0.55
-6.2: 0.93 0.67 0.03 0.03 0.44 0.50
-6.0: 0.95 0.69 0.03 0.03 0.47 0.48
-5.8: 1.05 0.78 0.02 0.02 0.54 0.51
-5.6: 1.18 0.90 0.02 0.02 0.62 0.56
-5.4: 1.41 1.10 0.02 0.02 0.73 0.68
-5.2: 1.48 1.18 0.02 0.02 0.74 0.74
-5.0: 1.48 1.21 0.02 0.01 0.71 0.77
-4.8: 1.21 0.99 0.02 0.01 0.58 0.62
-4.6: 1.01 0.82 0.02 0.01 0.45 0.56
-4.4: 0.75 0.61 0.02 0.01 0.28 0.48
-4.2: 0.57 0.46 0.02 0.00 0.25 0.32
-4.0: 0.51 0.39 0.04 0.00 0.25 0.26
-3.8: 0.47 0.30 0.11 0.00 0.22 0.25
-3.6: 0.17 0.10 0.06 0.00 0.10 0.07
-3.4: 0.11 0.03 0.07 0.00 0.11 0.00
-3.2: 0.04 0.01 0.03 0.00 0.04 0.00
-3.0: 0.07 0.01 0.05 0.00 0.07 0.00
-2.8: 0.26 0.04 0.19 0.01 0.26 0.00
-2.6: 0.41 0.06 0.32 0.01 0.41 0.00
-2.4: 0.44 0.07 0.34 0.01 0.44 0.00
-2.2: 0.29 0.05 0.22 0.01 0.29 0.00
-2.0: 0.22 0.04 0.16 0.01 0.22 0.00
-1.8: 0.07 0.01 0.05 0.00 0.07 0.00
-1.2: 0.08 0.01 0.05 0.02 0.03 0.05
-1.0: 0.53 0.05 0.32 0.11 0.16 0.37
-0.8: 0.43 0.06 0.16 0.16 0.25 0.19
-0.6: 0.61 0.10 0.17 0.27 0.42 0.19
-0.4: 0.32 0.05 0.07 0.16 0.24 0.08
-0.2: 0.23 0.05 0.01 0.14 0.23 0.00
0.0: 0.16 0.03 0.00 0.10 0.16 0.00
0.2: 0.26 0.05 0.00 0.17 0.26 0.00
0.4: 0.17 0.03 0.00 0.11 0.17 0.00
0.8: 0.04 0.00 0.03 0.01 0.00 0.04
1.0: 0.25 0.01 0.15 0.06 0.00 0.25
1.2: 0.34 0.04 0.07 0.18 0.01 0.33
1.4: 0.32 0.04 0.09 0.15 0.11 0.20
1.6: 0.21 0.03 0.05 0.11 0.10 0.11
1.8: 0.34 0.04 0.04 0.21 0.06 0.28
2.0: 0.43 0.04 0.07 0.25 0.00 0.43
2.2: 0.45 0.04 0.11 0.23 0.00 0.45
2.4: 0.49 0.05 0.17 0.21 0.01 0.49
2.6: 0.54 0.06 0.16 0.25 0.06 0.48
2.8: 0.39 0.05 0.11 0.18 0.08 0.32
3.0: 0.23 0.03 0.06 0.11 0.10 0.14
3.2: 0.10 0.02 0.01 0.06 0.08 0.03
3.4: 0.16 0.02 0.00 0.10 0.09 0.07
3.6: 0.29 0.05 0.00 0.18 0.19 0.09
3.8: 0.31 0.06 0.00 0.20 0.22 0.10
4.0: 0.35 0.07 0.00 0.22 0.30 0.05
4.2: 0.34 0.07 0.00 0.22 0.26 0.08
4.4: 0.28 0.05 0.00 0.18 0.10 0.18
4.6: 0.27 0.04 0.01 0.16 0.02 0.24
4.8: 0.30 0.05 0.01 0.17 0.02 0.28
5.0: 0.22 0.04 0.01 0.12 0.01 0.21
5.2: 0.17 0.03 0.01 0.08 0.02 0.15
5.4: 0.10 0.02 0.01 0.04 0.03 0.07
5.6: 0.06 0.01 0.00 0.00 0.03 0.02
5.8: 0.07 0.01 0.00 0.00 0.04 0.03
6.0: 0.07 0.01 0.00 0.00 0.04 0.03

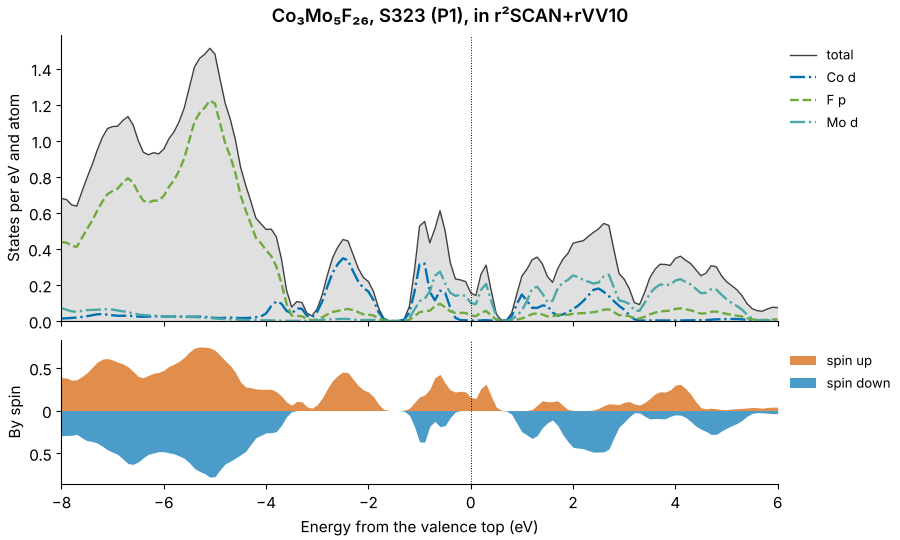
Density of states of S323, smeared by 0.1 eV. The gap on the k-mesh is 0.16 eV. The valence top has most weight on Mo d, and the conduction bottom on Mo d. No bands along a path were calculated for this cell of 34 atoms.

S38, an ordered state, has 34 atoms in the cell that was calculated.
Its relaxation, from the learned potential's structure, with the volume in Å³/atom, the pressure in GPa, the largest force in eV/Å and the energy in meV/atom above the last step's:
12.921 +1.64 0.497 +3.76
12.664 +2.05 0.492 +3.10
12.706 +1.12 0.363 +1.03
12.742 +0.27 0.183 +0.40
12.797 -0.46 0.177 +0.27
12.778 +0.01 0.028 0.00
Relaxed:
Cm; a 9.853, b 11.565, c 7.627, α 90.0, β 90.8, γ 90.0
Co 4b 0.353 0.720 0.408
Co 2a 0.557 0.000 0.903
Mo 4b 0.354 0.721 0.907
Mo 2a 0.148 0.000 0.397
Mo 2a 0.151 0.000 0.904
Mo 2a 0.558 0.000 0.399
F 4b 0.495 0.398 0.462
F 4b 0.718 0.889 0.838
F 4b 0.353 0.667 0.146
F 4b 0.497 0.396 0.828
F 2a 0.075 0.000 0.146
F 2a 0.503 0.000 0.652
F 4b 0.495 0.837 0.362
F 4b 0.354 0.223 0.668
F 4b 0.495 0.828 0.969
F 4b 0.208 0.837 0.359
F 2a 0.619 0.000 0.149
F 4b 0.714 0.897 0.462
F 4b 0.204 0.834 0.969
F 2a 0.212 0.000 0.651
F 2a 0.345 0.000 0.937
F 2a 0.350 0.000 0.326
Co has 6 or 7 F at 1.96–2.14 Å; Mo has 6 or 7 F at 1.92–2.12 Å.
By those neighbours, no two Co share an anion; the Mo polyhedra share corners with one another and form a three-dimensional network. All the bonds between cations and anions together form a three-dimensional network.

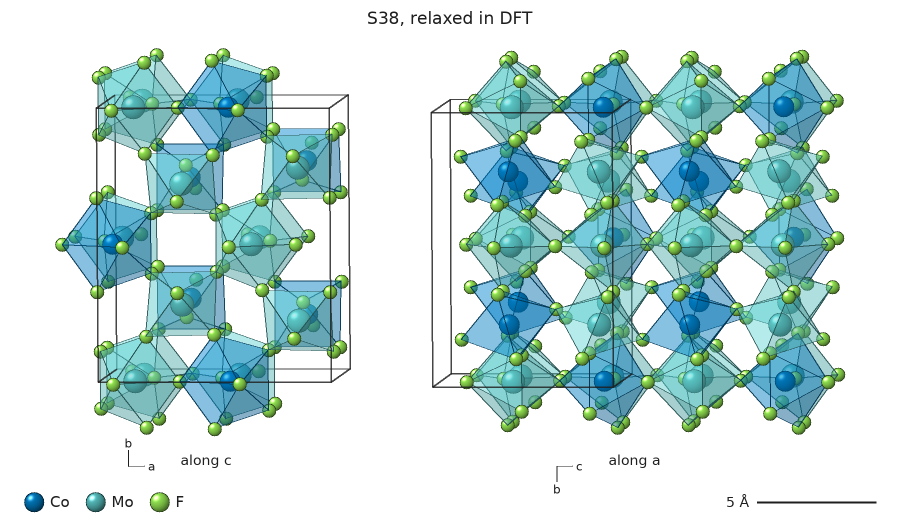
S38, relaxed in DFT, seen along c (left) and along a (right), with its conventional cell outlined. Polyhedra are drawn round Co and Mo.

Volume 12.78 Å³/atom. Energy +3.6 meV/atom above DFT's lowest, where the learned potential had +9.1 above its own lowest of these.
On the final k-mesh, 3×3×3, the largest force is 0.029 eV/Å.
The gap is 0.26 eV, and the smallest direct one 0.29 eV.
The valence top lies at k = (0.000, 0.000, 0.000) in the calculated cell's axes in the up spin, and is 71% Mo d, 24% F p and 5% Co d. Its inverse masses along x, y and z are 0.10, 0.13 and 0.18 per electron mass.
The conduction bottom lies at k = (-0.333, 0.333, 0.333) in the calculated cell's axes in the up spin, and is 77% Mo d and 21% F p. Its inverse masses along x, y and z are 0.05, 0.06 and 0.09 per electron mass.
The net moment's size is 19.00 μB for the 34 atoms, with F 0.02 to 0.08, Co 2.72 to 2.73 and Mo 1.53 to 1.60 in the atoms' spheres.
The relaxation and the bands in r²SCAN+rVV10 took 155.13 CPU core-hours.
The density of states per eV and atom, smeared by 0.1 eV, against the energy in eV from the valence top. An orbital's share counts only what lies in the atoms' spheres. Energies with no states are left out. Columns: total, F p, Co d, Mo d, up, down.
-8.0: 0.67 0.43 0.02 0.06 0.39 0.28
-7.8: 0.83 0.54 0.03 0.07 0.49 0.34
-7.6: 0.88 0.58 0.02 0.06 0.45 0.43
-7.4: 0.92 0.60 0.02 0.07 0.45 0.47
-7.2: 0.95 0.63 0.02 0.07 0.51 0.45
-7.0: 0.95 0.64 0.03 0.05 0.48 0.47
-6.8: 0.93 0.65 0.03 0.04 0.48 0.45
-6.6: 1.00 0.71 0.03 0.03 0.52 0.48
-6.4: 0.99 0.72 0.02 0.02 0.45 0.54
-6.2: 1.01 0.74 0.03 0.02 0.48 0.53
-6.0: 0.97 0.72 0.03 0.02 0.47 0.51
-5.8: 1.03 0.78 0.02 0.02 0.52 0.51
-5.6: 1.19 0.92 0.02 0.02 0.66 0.53
-5.4: 1.24 0.97 0.02 0.02 0.58 0.66
-5.2: 1.26 1.00 0.02 0.02 0.64 0.62
-5.0: 1.13 0.91 0.02 0.01 0.52 0.62
-4.8: 1.14 0.91 0.03 0.01 0.61 0.52
-4.6: 1.16 0.94 0.03 0.01 0.57 0.59
-4.4: 0.87 0.71 0.02 0.00 0.28 0.60
-4.2: 0.49 0.39 0.02 0.00 0.14 0.35
-4.0: 0.32 0.26 0.02 0.00 0.15 0.17
-3.8: 0.25 0.20 0.02 0.00 0.10 0.15
-3.6: 0.26 0.19 0.04 0.00 0.15 0.11
-3.4: 0.37 0.18 0.15 0.00 0.25 0.12
-3.2: 0.27 0.11 0.14 0.00 0.22 0.05
-3.0: 0.10 0.04 0.05 0.00 0.10 0.00
-2.8: 0.03 0.01 0.02 0.00 0.03 0.00
-2.6: 0.18 0.02 0.13 0.01 0.18 0.00
-2.4: 0.49 0.07 0.38 0.02 0.49 0.00
-2.2: 0.40 0.06 0.30 0.01 0.40 0.00
-2.0: 0.40 0.07 0.29 0.01 0.40 0.00
-1.8: 0.12 0.03 0.07 0.01 0.12 0.00
-1.6: 0.13 0.03 0.01 0.08 0.13 0.00
-1.4: 0.13 0.02 0.00 0.08 0.13 0.00
-1.2: 0.04 0.01 0.00 0.02 0.04 0.00
-1.0: 0.33 0.05 0.11 0.14 0.21 0.12
-0.8: 0.65 0.10 0.20 0.28 0.43 0.23
-0.6: 0.61 0.06 0.36 0.12 0.19 0.42
-0.4: 0.19 0.02 0.10 0.05 0.08 0.11
-0.2: 0.16 0.03 0.00 0.10 0.16 0.00
0.0: 0.11 0.02 0.00 0.07 0.11 0.00
0.2: 0.15 0.03 0.00 0.10 0.15 0.00
0.4: 0.14 0.03 0.00 0.09 0.14 0.00
1.0: 0.14 0.02 0.01 0.09 0.03 0.12
1.2: 0.46 0.05 0.06 0.28 0.11 0.36
1.4: 0.58 0.06 0.19 0.26 0.16 0.42
1.6: 0.51 0.05 0.13 0.26 0.14 0.37
1.8: 0.37 0.04 0.08 0.20 0.01 0.36
2.0: 0.36 0.04 0.08 0.20 0.00 0.36
2.2: 0.31 0.03 0.06 0.17 0.07 0.24
2.4: 0.48 0.06 0.09 0.26 0.14 0.34
2.6: 0.51 0.07 0.09 0.29 0.17 0.35
2.8: 0.48 0.07 0.14 0.23 0.16 0.32
3.0: 0.31 0.04 0.12 0.12 0.05 0.27
3.2: 0.13 0.02 0.03 0.07 0.04 0.09
3.4: 0.26 0.04 0.02 0.16 0.08 0.17
3.6: 0.22 0.04 0.01 0.13 0.08 0.14
3.8: 0.25 0.05 0.01 0.16 0.18 0.07
4.0: 0.35 0.07 0.02 0.21 0.17 0.18
4.2: 0.29 0.06 0.02 0.18 0.17 0.13
4.4: 0.25 0.05 0.00 0.16 0.12 0.12
4.6: 0.19 0.04 0.00 0.12 0.04 0.15
4.8: 0.12 0.02 0.00 0.07 0.02 0.10
5.0: 0.13 0.02 0.00 0.07 0.02 0.11
5.2: 0.24 0.04 0.01 0.11 0.04 0.19
5.4: 0.10 0.02 0.00 0.04 0.03 0.07
5.6: 0.07 0.01 0.00 0.01 0.02 0.06
5.8: 0.04 0.00 0.00 0.00 0.02 0.03
6.0: 0.04 0.00 0.00 0.00 0.02 0.02

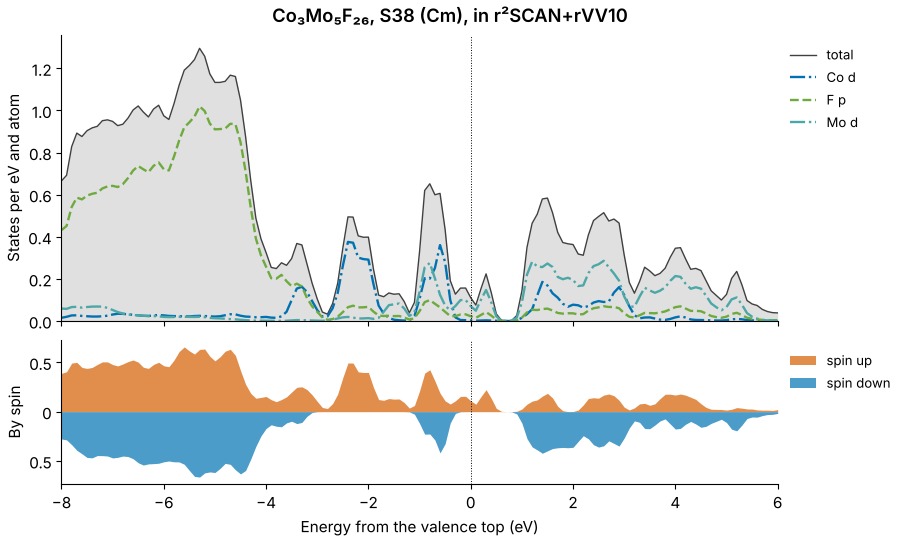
Density of states of S38, smeared by 0.1 eV. The gap on the k-mesh is 0.26 eV. The valence top has most weight on Mo d, and the conduction bottom on Mo d. No bands along a path were calculated for this cell of 34 atoms.

S45, an ordered state, has 34 atoms in the cell that was calculated.
Its relaxation, from the learned potential's structure, with the volume in Å³/atom, the pressure in GPa, the largest force in eV/Å and the energy in meV/atom above the last step's:
12.625 +1.61 0.426 +3.50
12.625 +1.62 0.427 +3.50
12.374 +1.99 0.456 +2.43
12.335 -0.21 0.135 +0.37
12.397 -0.35 0.078 +0.23
12.392 +0.09 0.066 +0.08
12.343 +0.11 0.044 +0.01
12.358 -0.07 0.032 0.00
Relaxed:
P1; a 7.524, b 7.526, c 7.526, α 88.9, β 82.9, γ 83.5
Co 0.333 0.235 0.761
Co 0.812 0.196 0.297
Co 0.825 0.726 0.819
Mo 0.226 0.778 0.257
Mo 0.824 0.224 0.796
Mo 0.309 0.260 0.264
Mo 0.331 0.734 0.743
Mo 0.731 0.717 0.329
F 0.026 0.962 0.285
F 0.738 0.462 0.264
F 0.374 0.313 0.497
F 0.554 0.782 0.830
F 0.899 0.971 0.742
F 0.561 0.215 0.183
F 0.839 0.676 0.553
F 0.397 0.479 0.809
F 0.005 0.650 0.257
F 0.325 0.999 0.336
F 0.247 0.842 0.994
F 0.577 0.148 0.833
F 0.519 0.677 0.522
F 0.757 0.273 0.558
F 0.056 0.294 0.347
F 0.296 0.992 0.682
F 0.764 0.473 0.870
F 0.306 0.520 0.184
F 0.499 0.744 0.207
F 0.198 0.711 0.519
F 0.071 0.292 0.732
F 0.893 0.171 0.035
F 0.793 0.803 0.080
F 0.695 0.976 0.400
F 0.253 0.208 0.029
F 0.090 0.656 0.825
Co has 6 or 7 F at 2.00–2.24 Å; Mo has 6 or 7 F at 1.91–2.08 Å.
By those neighbours, no two Co share an anion; the Mo polyhedra share corners with one another and form isolated groups and a three-dimensional network. All the bonds between cations and anions together form a three-dimensional network.

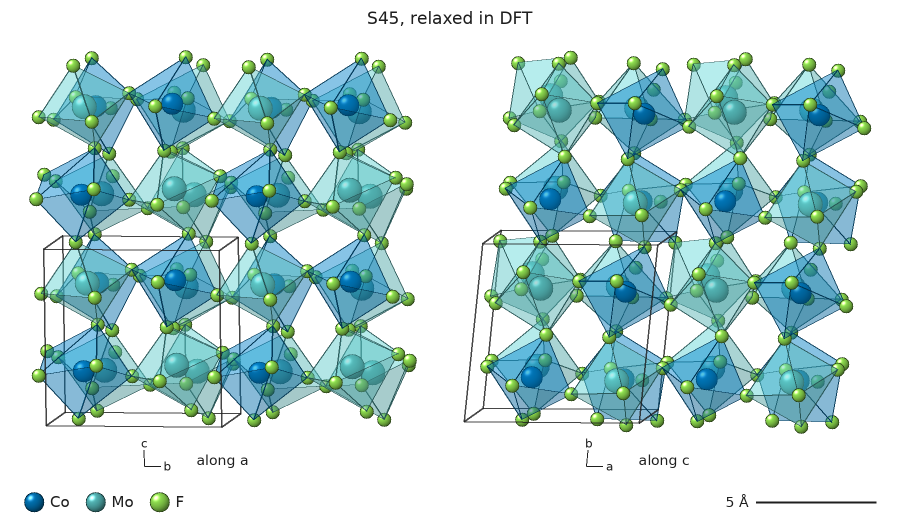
S45, relaxed in DFT, seen along a (left) and along c (right), with its conventional cell outlined. Polyhedra are drawn round Co and Mo.

Volume 12.36 Å³/atom. Energy 0.0 meV/atom above DFT's lowest, where the learned potential had +9.3 above its own lowest of these.
On the final k-mesh, 3×3×3, the largest force is 0.035 eV/Å.
The gap is 0.46 eV, and the smallest direct one 0.50 eV.
The valence top lies at k = (0.000, 0.000, 0.000) in the calculated cell's axes in the up spin, and is 70% Mo d, 24% F p and 5% Co d. Its inverse masses along x, y and z are 0.22, 0.14 and 0.02 per electron mass.
The conduction bottom lies at k = (0.333, -0.333, 0.333) in the calculated cell's axes in the up spin, and is 76% Mo d and 21% F p. Its inverse masses along x, y and z are 0.07, 0.08 and 0.02 per electron mass.
The net moment's size is 19.00 μB for the 34 atoms, with F 0.02 to 0.09, Co 2.73 and Mo 1.53 to 1.57 in the atoms' spheres.
The relaxation and the bands in r²SCAN+rVV10 took 6650 s on 60 CPU cores (AMD EPYC), not counting earlier runs of it.
The density of states per eV and atom, smeared by 0.1 eV, against the energy in eV from the valence top. An orbital's share counts only what lies in the atoms' spheres. Energies with no states are left out. Columns: total, F p, Co d, Mo d, up, down.
-8.0: 0.60 0.38 0.01 0.07 0.37 0.23
-7.8: 0.67 0.43 0.02 0.06 0.40 0.27
-7.6: 0.78 0.51 0.02 0.07 0.44 0.34
-7.4: 0.85 0.56 0.02 0.06 0.44 0.41
-7.2: 0.89 0.59 0.02 0.06 0.44 0.45
-7.0: 0.96 0.64 0.03 0.05 0.51 0.44
-6.8: 1.01 0.68 0.04 0.05 0.55 0.46
-6.6: 1.03 0.71 0.04 0.04 0.55 0.49
-6.4: 1.01 0.71 0.03 0.04 0.49 0.52
-6.2: 0.91 0.65 0.02 0.03 0.39 0.52
-6.0: 0.95 0.69 0.03 0.02 0.43 0.52
-5.8: 0.91 0.67 0.03 0.02 0.44 0.47
-5.6: 0.96 0.73 0.02 0.02 0.48 0.48
-5.4: 1.07 0.83 0.02 0.02 0.57 0.50
-5.2: 1.18 0.92 0.02 0.02 0.61 0.57
-5.0: 1.26 1.00 0.02 0.02 0.64 0.62
-4.8: 1.33 1.07 0.03 0.02 0.68 0.64
-4.6: 1.39 1.13 0.03 0.01 0.72 0.67
-4.4: 1.38 1.14 0.02 0.01 0.64 0.74
-4.2: 1.17 0.98 0.01 0.01 0.47 0.71
-4.0: 0.68 0.58 0.00 0.00 0.14 0.54
-3.8: 0.12 0.10 0.00 0.00 0.00 0.12
-3.6: 0.08 0.02 0.05 0.00 0.08 0.00
-3.4: 0.19 0.04 0.13 0.00 0.19 0.00
-3.2: 0.12 0.02 0.09 0.00 0.12 0.00
-3.0: 0.12 0.02 0.08 0.00 0.12 0.00
-2.8: 0.10 0.02 0.07 0.00 0.10 0.00
-2.6: 0.18 0.03 0.13 0.01 0.18 0.00
-2.4: 0.41 0.06 0.31 0.01 0.41 0.00
-2.2: 0.57 0.08 0.44 0.01 0.57 0.00
-2.0: 0.30 0.04 0.23 0.01 0.30 0.00
-1.8: 0.13 0.02 0.09 0.00 0.13 0.00
-1.6: 0.01 0.00 0.01 0.00 0.01 0.00
-1.4: 0.01 0.00 0.00 0.01 0.01 0.00
-1.2: 0.11 0.02 0.00 0.07 0.11 0.00
-1.0: 0.16 0.03 0.03 0.09 0.13 0.03
-0.8: 0.51 0.05 0.30 0.11 0.16 0.34
-0.6: 0.64 0.08 0.28 0.21 0.32 0.32
-0.4: 0.44 0.07 0.16 0.17 0.26 0.18
-0.2: 0.29 0.06 0.01 0.18 0.28 0.01
0.0: 0.18 0.04 0.01 0.11 0.18 0.00
0.2: 0.01 0.00 0.00 0.01 0.01 0.00
0.4: 0.09 0.02 0.00 0.06 0.09 0.00
0.6: 0.13 0.02 0.00 0.08 0.13 0.00
0.8: 0.07 0.01 0.00 0.05 0.07 0.00
1.0: 0.01 0.00 0.00 0.01 0.01 0.00
1.2: 0.24 0.02 0.06 0.12 0.09 0.15
1.4: 0.36 0.03 0.11 0.17 0.12 0.24
1.6: 0.51 0.05 0.11 0.27 0.15 0.36
1.8: 0.52 0.06 0.08 0.30 0.14 0.38
2.0: 0.48 0.05 0.11 0.25 0.09 0.39
2.2: 0.52 0.05 0.12 0.27 0.06 0.47
2.4: 0.53 0.06 0.09 0.29 0.09 0.43
2.6: 0.42 0.06 0.06 0.24 0.08 0.34
2.8: 0.41 0.05 0.13 0.18 0.06 0.36
3.0: 0.39 0.05 0.16 0.14 0.00 0.39
3.2: 0.19 0.03 0.06 0.08 0.00 0.19
3.4: 0.14 0.02 0.01 0.08 0.02 0.12
3.6: 0.16 0.03 0.01 0.10 0.07 0.09
3.8: 0.23 0.04 0.01 0.15 0.17 0.06
4.0: 0.18 0.03 0.00 0.11 0.16 0.01
4.2: 0.30 0.06 0.00 0.19 0.24 0.05
4.4: 0.41 0.08 0.00 0.26 0.28 0.13
4.6: 0.25 0.05 0.00 0.16 0.09 0.17
4.8: 0.17 0.03 0.00 0.10 0.01 0.16
5.0: 0.18 0.03 0.01 0.10 0.02 0.16
5.2: 0.20 0.04 0.01 0.12 0.01 0.19
5.4: 0.18 0.03 0.01 0.09 0.03 0.15
5.6: 0.08 0.01 0.00 0.02 0.03 0.05
5.8: 0.05 0.01 0.00 0.00 0.02 0.03
6.0: 0.05 0.01 0.00 0.00 0.02 0.04
6.2: 0.02 0.00 0.00 0.00 0.00 0.02
6.4: 0.06 0.01 0.00 0.00 0.04 0.02
6.6: 0.07 0.01 0.00 0.00 0.07 0.01
6.8: 0.11 0.02 0.00 0.00 0.08 0.03
7.0: 0.11 0.02 0.00 0.00 0.05 0.06
7.2: 0.10 0.01 0.00 0.00 0.03 0.07
7.4: 0.10 0.01 0.00 0.00 0.04 0.07
7.6: 0.08 0.01 0.00 0.00 0.04 0.04
7.8: 0.10 0.02 0.00 0.00 0.07 0.03
8.0: 0.10 0.02 0.00 0.00 0.07 0.04
8.2: 0.12 0.02 0.00 0.00 0.06 0.06
8.4: 0.19 0.03 0.00 0.00 0.11 0.08
8.6: 0.18 0.03 0.00 0.00 0.10 0.08
8.8: 0.20 0.03 0.00 0.00 0.08 0.12
9.0: 0.17 0.03 0.00 0.00 0.11 0.07
9.2: 0.18 0.03 0.00 0.00 0.08 0.10
9.4: 0.21 0.03 0.00 0.00 0.11 0.10
9.6: 0.21 0.03 0.00 0.00 0.14 0.07
9.8: 0.21 0.03 0.00 0.00 0.10 0.11
10.0: 0.25 0.04 0.00 0.00 0.13 0.12
10.2: 0.25 0.04 0.00 0.00 0.12 0.12
10.4: 0.25 0.04 0.00 0.00 0.14 0.11
10.6: 0.28 0.04 0.00 0.00 0.15 0.13

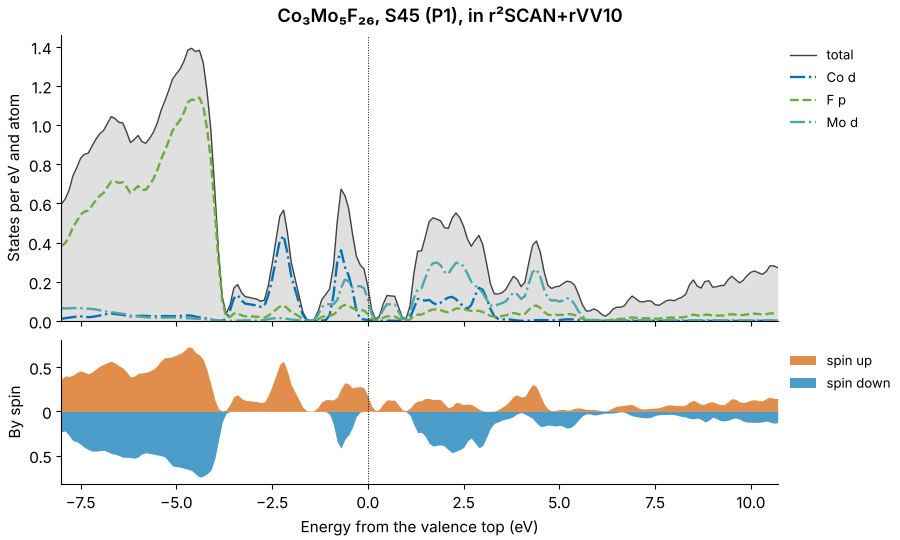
Density of states of S45, smeared by 0.1 eV. The gap on the k-mesh is 0.46 eV. The valence top has most weight on Mo d, and the conduction bottom on Mo d. No bands along a path were calculated for this cell of 34 atoms.

S52, an ordered state, has 34 atoms in the cell that was calculated.
Its relaxation, from the learned potential's structure, with the volume in Å³/atom, the pressure in GPa, the largest force in eV/Å and the energy in meV/atom above the last step's:
12.975 +1.45 0.620 +8.44
12.717 +1.85 0.602 +7.37
12.703 -0.13 0.131 +4.66
12.804 -0.54 0.157 +4.90
12.739 +0.15 0.042 +4.27
12.724 0.00 0.022 +4.22
12.724 +0.15 0.157 +0.44
12.980 -0.56 0.158 +1.09
12.724 +0.15 0.157 +0.60
12.980 -0.57 0.158 +1.19
12.744 -0.07 0.037 0.00
Relaxed:
Cm; a 9.656, b 11.701, c 7.670, α 90.0, β 90.6, γ 90.0
Co 4b 0.362 0.271 0.604
Co 2a 0.553 0.000 0.101
Mo 4b 0.342 0.273 0.106
Mo 2a 0.151 0.000 0.595
Mo 2a 0.131 0.000 0.087
Mo 2a 0.577 0.000 0.596
F 4b 0.499 0.606 0.531
F 4b 0.474 0.155 0.171
F 4b 0.413 0.268 0.871
F 4b 0.477 0.602 0.174
F 2a 0.062 0.000 0.838
F 4b 0.511 0.161 0.550
F 2a 0.629 0.000 0.343
F 4b 0.285 0.731 0.347
F 2a 0.322 0.000 0.023
F 4b 0.221 0.153 0.674
F 4b 0.715 0.890 0.041
F 4b 0.734 0.103 0.660
F 4b 0.182 0.166 0.043
F 2a 0.200 0.000 0.334
F 2a 0.527 0.000 0.847
F 2a 0.363 0.000 0.566
Co has 6 or 7 F at 1.96–2.30 Å; Mo has 6 or 7 F at 1.90–2.07 Å.
By those neighbours, no two Co share an anion; the Mo polyhedra share corners with one another and form a three-dimensional network. All the bonds between cations and anions together form a three-dimensional network.

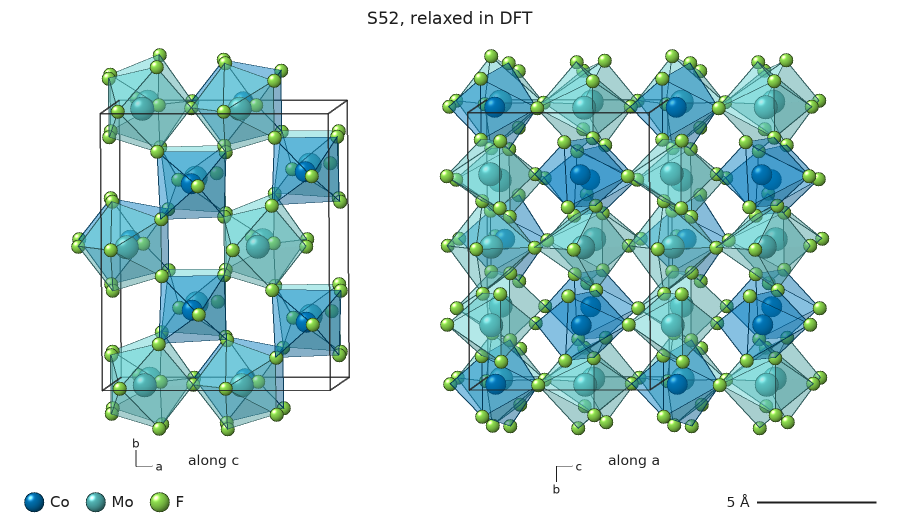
S52, relaxed in DFT, seen along c (left) and along a (right), with its conventional cell outlined. Polyhedra are drawn round Co and Mo.

Volume 12.74 Å³/atom. Energy +3.0 meV/atom above DFT's lowest, where the learned potential had +9.9 above its own lowest of these.
On the final k-mesh, 3×3×3, the largest force is 0.036 eV/Å.
The gap is 0.23 eV, and the smallest direct one 0.27 eV.
The valence top lies at k = (0.000, 0.000, 0.000) in the calculated cell's axes in the up spin, and is 71% Mo d, 24% F p and 5% Co d. Its inverse masses along x, y and z are 0.06, 0.06 and 0.19 per electron mass.
The conduction bottom lies at k = (-0.333, 0.333, 0.333) in the calculated cell's axes in the up spin, and is 77% Mo d and 21% F p. Its inverse masses along x, y and z are 0.06, 0.08 and 0.09 per electron mass.
The net moment's size is 19.00 μB for the 34 atoms, with F 0.02 to 0.09, Co 2.72 and Mo 1.53 to 1.59 in the atoms' spheres.
The relaxation and the bands in r²SCAN+rVV10 took 3309 s on 60 CPU cores (AMD EPYC), not counting earlier runs of it.
The density of states per eV and atom, smeared by 0.1 eV, against the energy in eV from the valence top. An orbital's share counts only what lies in the atoms' spheres. Energies with no states are left out. Columns: total, F p, Co d, Mo d, up, down.
-8.0: 0.69 0.44 0.02 0.06 0.43 0.26
-7.8: 0.76 0.50 0.02 0.07 0.46 0.31
-7.6: 0.91 0.59 0.03 0.07 0.50 0.41
-7.4: 0.94 0.62 0.02 0.07 0.47 0.47
-7.2: 1.02 0.68 0.03 0.07 0.49 0.53
-7.0: 0.94 0.64 0.03 0.05 0.48 0.45
-6.8: 0.94 0.65 0.03 0.04 0.47 0.47
-6.6: 0.91 0.65 0.03 0.03 0.45 0.47
-6.4: 0.92 0.66 0.02 0.02 0.43 0.49
-6.2: 0.97 0.71 0.03 0.02 0.49 0.48
-6.0: 0.99 0.74 0.03 0.02 0.49 0.50
-5.8: 1.09 0.83 0.02 0.02 0.58 0.51
-5.6: 1.24 0.96 0.02 0.02 0.64 0.61
-5.4: 1.28 1.01 0.02 0.02 0.62 0.66
-5.2: 1.25 0.99 0.02 0.02 0.59 0.66
-5.0: 1.20 0.97 0.02 0.01 0.59 0.61
-4.8: 1.14 0.92 0.02 0.01 0.52 0.62
-4.6: 0.97 0.78 0.03 0.01 0.48 0.48
-4.4: 0.93 0.75 0.03 0.01 0.42 0.51
-4.2: 0.58 0.47 0.02 0.00 0.23 0.35
-4.0: 0.50 0.41 0.02 0.00 0.16 0.34
-3.8: 0.31 0.24 0.02 0.00 0.13 0.17
-3.6: 0.17 0.09 0.06 0.00 0.10 0.07
-3.4: 0.31 0.14 0.14 0.00 0.22 0.10
-3.2: 0.15 0.06 0.08 0.00 0.14 0.00
-3.0: 0.12 0.03 0.08 0.00 0.12 0.00
-2.8: 0.10 0.02 0.07 0.01 0.10 0.00
-2.6: 0.26 0.04 0.20 0.01 0.26 0.00
-2.4: 0.54 0.07 0.41 0.02 0.54 0.00
-2.2: 0.43 0.06 0.33 0.01 0.43 0.00
-2.0: 0.25 0.05 0.18 0.01 0.25 0.00
-1.8: 0.06 0.01 0.03 0.00 0.06 0.00
-1.6: 0.07 0.01 0.00 0.04 0.07 0.00
-1.4: 0.10 0.02 0.00 0.06 0.10 0.00
-1.2: 0.12 0.02 0.01 0.08 0.12 0.00
-1.0: 0.31 0.04 0.12 0.12 0.18 0.13
-0.8: 0.86 0.12 0.34 0.30 0.47 0.39
-0.6: 0.53 0.06 0.29 0.13 0.20 0.33
-0.4: 0.07 0.01 0.02 0.03 0.05 0.03
-0.2: 0.13 0.03 0.00 0.08 0.13 0.00
0.0: 0.16 0.03 0.00 0.10 0.16 0.00
0.2: 0.18 0.03 0.00 0.12 0.18 0.00
0.4: 0.11 0.02 0.00 0.07 0.11 0.00
1.0: 0.13 0.02 0.02 0.08 0.01 0.12
1.2: 0.46 0.05 0.08 0.26 0.16 0.30
1.4: 0.57 0.05 0.20 0.25 0.12 0.45
1.6: 0.39 0.04 0.07 0.22 0.09 0.30
1.8: 0.45 0.05 0.07 0.27 0.05 0.40
2.0: 0.36 0.04 0.07 0.21 0.00 0.36
2.2: 0.35 0.03 0.11 0.16 0.04 0.31
2.4: 0.41 0.05 0.11 0.19 0.09 0.32
2.6: 0.54 0.07 0.12 0.27 0.19 0.35
2.8: 0.58 0.07 0.18 0.25 0.12 0.46
3.0: 0.29 0.04 0.06 0.15 0.10 0.19
3.2: 0.14 0.02 0.01 0.09 0.09 0.06
3.4: 0.17 0.03 0.00 0.11 0.07 0.10
3.6: 0.24 0.04 0.01 0.15 0.08 0.16
3.8: 0.32 0.06 0.01 0.20 0.20 0.13
4.0: 0.32 0.06 0.01 0.20 0.21 0.11
4.2: 0.24 0.05 0.02 0.14 0.11 0.14
4.4: 0.28 0.06 0.01 0.18 0.14 0.14
4.6: 0.21 0.04 0.00 0.13 0.04 0.17
4.8: 0.13 0.02 0.00 0.07 0.02 0.11
5.0: 0.17 0.03 0.01 0.10 0.02 0.16
5.2: 0.21 0.03 0.01 0.10 0.04 0.17
5.4: 0.07 0.01 0.00 0.02 0.03 0.04
5.6: 0.07 0.01 0.00 0.01 0.01 0.05
5.8: 0.05 0.00 0.00 0.00 0.02 0.03
6.0: 0.03 0.00 0.00 0.00 0.02 0.01
6.2: 0.07 0.01 0.00 0.00 0.05 0.02
6.4: 0.11 0.01 0.00 0.00 0.09 0.02
6.6: 0.11 0.01 0.00 0.00 0.06 0.05
6.8: 0.12 0.02 0.00 0.00 0.03 0.09
7.0: 0.10 0.01 0.00 0.00 0.03 0.07
7.2: 0.09 0.01 0.00 0.00 0.06 0.03
7.4: 0.11 0.02 0.00 0.00 0.07 0.03
7.6: 0.11 0.02 0.00 0.00 0.05 0.06
7.8: 0.12 0.02 0.00 0.00 0.06 0.07
8.0: 0.15 0.02 0.00 0.00 0.09 0.06
8.2: 0.17 0.03 0.00 0.00 0.10 0.07
8.4: 0.19 0.03 0.00 0.00 0.09 0.10
8.6: 0.19 0.03 0.00 0.00 0.10 0.09
8.8: 0.20 0.03 0.00 0.00 0.12 0.08
9.0: 0.19 0.03 0.00 0.00 0.09 0.11
9.2: 0.21 0.03 0.00 0.00 0.11 0.11
9.4: 0.18 0.03 0.00 0.00 0.09 0.10
9.6: 0.21 0.03 0.00 0.00 0.12 0.09
9.8: 0.23 0.03 0.00 0.00 0.14 0.09
10.0: 0.26 0.04 0.00 0.00 0.14 0.12
10.2: 0.27 0.04 0.00 0.00 0.14 0.13
10.4: 0.29 0.04 0.00 0.00 0.13 0.15

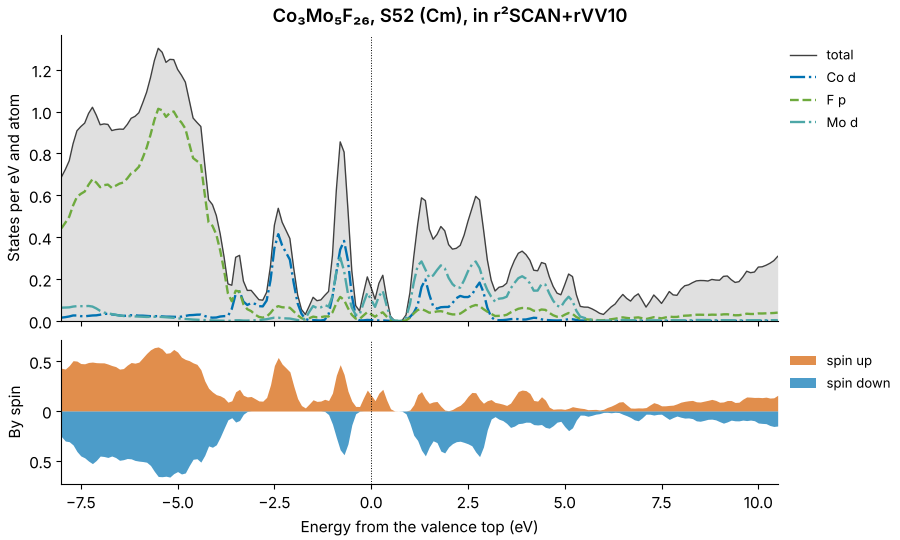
Density of states of S52, smeared by 0.1 eV. The gap on the k-mesh is 0.23 eV. The valence top has most weight on Mo d, and the conduction bottom on Mo d. No bands along a path were calculated for this cell of 34 atoms.

S546, an ordered state, has 34 atoms in the cell that was calculated.
Relaxed:
P1; a 6.865, b 7.337, c 9.785, α 90.7, β 97.9, γ 112.4
Co 0.308 0.915 0.885
Co 0.501 0.791 0.657
Co 0.912 0.363 0.272
Mo 0.904 0.591 0.602
Mo 0.214 0.125 0.535
Mo 0.906 0.127 0.938
Mo 0.598 0.590 0.011
Mo 0.409 0.862 0.272
F 0.459 0.278 0.467
F 0.022 0.730 0.784
F 0.821 0.332 0.644
F 0.209 0.279 0.683
F 0.173 0.102 0.916
F 0.607 0.130 0.256
F 0.203 0.623 0.576
F 0.987 0.206 0.139
F 0.374 0.000 0.686
F 0.610 0.773 0.181
F 0.965 0.876 0.546
F 0.202 0.944 0.360
F 0.213 0.594 0.285
F 0.372 0.416 0.086
F 0.003 0.392 0.906
F 0.622 0.596 0.628
F 0.840 0.839 0.988
F 0.797 0.499 0.130
F 0.550 0.869 0.458
F 0.836 0.534 0.404
F 0.027 0.229 0.416
F 0.615 0.079 0.964
F 0.266 0.852 0.083
F 0.605 0.432 0.865
F 0.428 0.704 0.861
F 0.780 0.991 0.747
Co has 6 F at 1.94–2.17 Å; Mo has 6 F at 1.83–2.14 Å.
By those neighbours, the Co polyhedra share edges with one another and form isolated groups; the Mo polyhedra share corners with one another and form isolated groups. All the bonds between cations and anions together form a three-dimensional network.
Volume 13.24 Å³/atom. Energy +25.5 meV/atom above DFT's lowest, where the learned potential had +28.5 above its own lowest of these.
On the final k-mesh, 4×4×3, the largest force is 0.023 eV/Å.
The gap is 0.43 eV, and the smallest direct one 0.45 eV.
The valence top lies at k = (0.500, 0.500, 0.000) in the calculated cell's axes in the up spin, and is 72% Mo d and 26% F p. Its inverse masses along x, y and z are 0.04, 0.12 and 0.09 per electron mass.
The conduction bottom lies at k = (0.000, 0.500, 0.000) in the calculated cell's axes in the up spin, and is 78% Mo d and 21% F p. Its inverse masses along x, y and z are 0.06, 0.12 and 0.01 per electron mass.
The net moment's size is 19.00 μB for the 34 atoms, with F 0.01 to 0.10, Co 2.72 and Mo 1.52 to 1.55 in the atoms' spheres.
The relaxation and the bands in r²SCAN+rVV10 took 179.98 CPU core-hours.

S587, an ordered state, has 34 atoms in the cell that was calculated.
Relaxed:
P1; a 7.571, b 7.581, c 7.648, α 85.4, β 85.9, γ 89.3
Co 0.376 0.009 0.494
Co 0.532 0.671 0.811
Co 0.905 0.496 0.514
Mo 0.954 0.009 0.034
Mo 0.867 0.989 0.552
Mo 0.399 0.502 0.475
Mo 0.944 0.509 0.011
Mo 0.408 0.017 0.003
F 0.631 0.983 0.453
F 0.906 0.094 0.790
F 0.382 0.913 0.760
F 0.863 0.570 0.246
F 0.151 0.448 0.422
F 0.465 0.766 0.042
F 0.523 0.214 0.891
F 0.490 0.465 0.251
F 0.965 0.742 0.561
F 0.710 0.858 0.736
F 0.917 0.949 0.296
F 0.642 0.560 0.570
F 0.120 0.049 0.530
F 0.829 0.248 0.492
F 0.182 0.142 0.933
F 0.173 0.888 0.117
F 0.905 0.252 0.110
F 0.964 0.771 0.930
F 0.328 0.557 0.722
F 0.696 0.982 0.063
F 0.983 0.445 0.769
F 0.182 0.496 0.051
F 0.697 0.519 0.942
F 0.388 0.112 0.234
F 0.360 0.758 0.426
F 0.417 0.255 0.561
Co has 6 F at 1.94–2.19 Å; Mo has 6 or 7 F at 1.84–2.14 Å.
By those neighbours, the Co polyhedra share corners with one another and form isolated groups; the Mo polyhedra share corners and edges with one another and form isolated groups and sheets. All the bonds between cations and anions together form a three-dimensional network.
Volume 12.84 Å³/atom. Energy +23.9 meV/atom above DFT's lowest, where the learned potential had +31.4 above its own lowest of these.
On the final k-mesh, 3×3×3, the largest force is 0.021 eV/Å.
The gap is 0.75 eV, and the smallest direct one 0.76 eV.
The valence top lies at k = (0.000, 0.000, 0.000) in the calculated cell's axes in the up spin, and is 71% Mo d and 25% F p. Its inverse masses along x, y and z are 0.15, 0.04 and 0.04 per electron mass.
The conduction bottom lies at k = (0.333, 0.000, 0.333) in the calculated cell's axes in the up spin, and is 76% Mo d and 22% F p. Its inverse masses along x, y and z are 0.01, 0.00 and 0.06 per electron mass.
The net moment's size is 19.00 μB for the 34 atoms, with F 0.02 to 0.09, Co 2.71 to 2.73 and Mo 1.53 to 1.57 in the atoms' spheres.
The relaxation and the bands in r²SCAN+rVV10 took 212.67 CPU core-hours.

S607, an ordered state, has 34 atoms in the cell that was calculated.
Relaxed:
P1; a 7.535, b 7.581, c 7.588, α 94.3, β 92.5, γ 90.9
Co 0.974 0.489 0.034
Co 0.275 0.841 0.878
Co 0.950 0.998 0.524
Mo 0.499 0.448 0.470
Mo 0.449 0.961 0.482
Mo 0.000 0.508 0.545
Mo 0.470 0.475 0.986
Mo 0.917 0.993 0.028
F 0.519 0.568 0.239
F 0.743 0.461 0.603
F 0.931 0.537 0.290
F 0.382 0.009 0.733
F 0.897 0.735 0.978
F 0.640 0.297 0.329
F 0.243 0.501 0.417
F 0.515 0.708 0.550
F 0.174 0.670 0.691
F 0.022 0.408 0.784
F 0.359 0.270 0.047
F 0.494 0.919 0.246
F 0.426 0.404 0.720
F 0.367 0.206 0.445
F 0.683 0.040 0.573
F 0.004 0.252 0.477
F 0.890 0.746 0.556
F 0.504 0.717 0.917
F 0.196 0.904 0.448
F 0.713 0.417 0.966
F 0.230 0.588 0.024
F 0.025 0.005 0.784
F 0.996 0.235 0.088
F 0.170 0.937 0.090
F 0.687 0.047 0.957
F 0.856 0.965 0.276
Co has 5 or 6 F at 1.93–2.31 Å (uncounted ones from 2.39); Mo has 6 or 7 F at 1.85–2.11 Å.
By those neighbours, the Co polyhedra share corners with one another and form isolated groups; the Mo polyhedra share corners with one another and form isolated groups and a three-dimensional network. All the bonds between cations and anions together form a three-dimensional network.
Volume 12.70 Å³/atom. Energy +21.5 meV/atom above DFT's lowest, where the learned potential had +32.5 above its own lowest of these.
On the final k-mesh, 3×3×3, the largest force is 0.023 eV/Å.
The gap is 0.52 eV, and direct to within 0.005 eV.
The valence top lies at k = (0.000, 0.000, 0.000) in the calculated cell's axes in the up spin, and is 71% Mo d and 25% F p. Its inverse masses along x, y and z are 0.00, 0.02 and 0.18 per electron mass.
The conduction bottom lies at k = (0.333, 0.000, 0.000) in the calculated cell's axes in the up spin, and is 75% Mo d and 22% F p. Its inverse masses along x, y and z are 0.03, 0.01 and 0.03 per electron mass.
The net moment's size is 19.00 μB for the 34 atoms, with F 0.03 to 0.10, Co 2.70 to 2.73 and Mo 1.53 to 1.57 in the atoms' spheres.
The relaxation and the bands in r²SCAN+rVV10 took 6237 s on 60 CPU cores (Intel(R) Xeon(R) Processor), not counting earlier runs of it.

S73, an ordered state, has 34 atoms in the cell that was calculated.
Its relaxation, from the learned potential's structure, with the volume in Å³/atom, the pressure in GPa, the largest force in eV/Å and the energy in meV/atom above the last step's:
12.777 +1.55 0.412 +3.81
12.523 +1.95 0.416 +2.70
12.377 +0.06 0.122 +0.70
12.506 -0.43 0.143 +0.81
12.524 -0.03 0.055 +0.31
12.448 -0.04 0.070 +0.17
12.419 0.00 0.055 +0.06
12.416 +0.01 0.065 +0.10
12.442 -0.09 0.035 0.00
Relaxed:
P1; a 7.543, b 7.546, c 7.562, α 82.7, β 88.5, γ 82.3
Co 0.613 0.509 0.002
Co 0.581 0.009 0.514
Co 0.096 0.526 0.466
Mo 0.051 0.951 0.033
Mo 0.125 0.443 0.982
Mo 0.597 0.506 0.504
Mo 0.083 0.018 0.515
Mo 0.534 0.021 0.015
F 0.356 0.528 0.922
F 0.002 0.221 0.951
F 0.623 0.243 0.069
F 0.173 0.765 0.512
F 0.829 0.583 0.447
F 0.613 0.941 0.265
F 0.506 0.091 0.752
F 0.534 0.755 0.575
F 0.184 0.440 0.239
F 0.309 0.212 0.019
F 0.071 0.718 0.926
F 0.359 0.439 0.544
F 0.874 0.499 0.063
F 0.060 0.484 0.728
F 0.798 0.985 0.946
F 0.999 0.778 0.224
F 0.154 0.992 0.777
F 0.017 0.085 0.252
F 0.656 0.253 0.443
F 0.313 0.896 0.103
F 0.009 0.268 0.519
F 0.851 0.947 0.582
F 0.318 0.073 0.442
F 0.583 0.777 0.945
F 0.541 0.569 0.252
F 0.669 0.441 0.751
Co has 6 F at 1.98–2.12 Å; Mo has 6 or 7 F at 1.89–2.08 Å.
By those neighbours, no two Co share an anion; the Mo polyhedra share corners with one another and form isolated groups and a three-dimensional network. All the bonds between cations and anions together form a three-dimensional network.

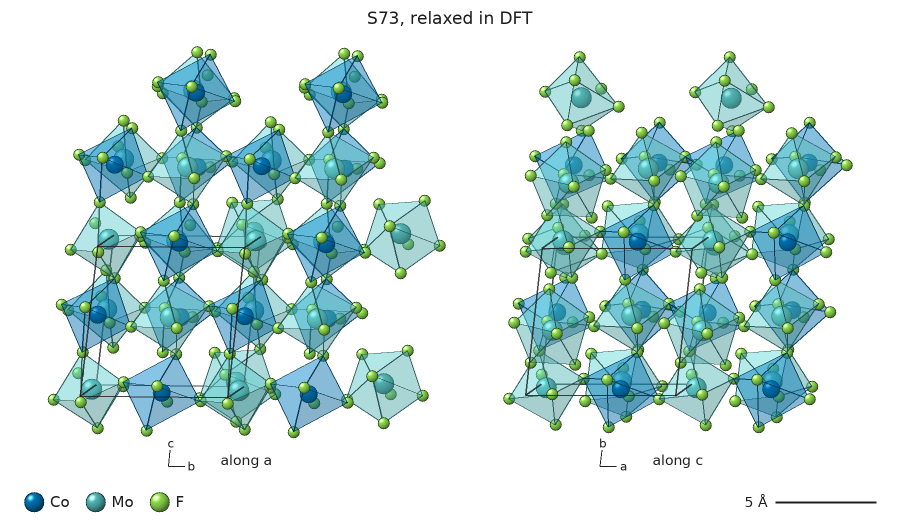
S73, relaxed in DFT, seen along a (left) and along c (right), with its conventional cell outlined. Polyhedra are drawn round Co and Mo.

Volume 12.44 Å³/atom. Energy +1.9 meV/atom above DFT's lowest, where the learned potential had +11.1 above its own lowest of these.
On the final k-mesh, 3×3×3, the largest force is 0.068 eV/Å.
The gap is 0.41 eV, and the smallest direct one 0.46 eV.
The valence top lies at k = (0.000, 0.000, 0.000) in the calculated cell's axes in the up spin, and is 69% Mo d, 24% F p and 6% Co d. Its inverse masses along x, y and z are 0.20, 0.21 and 0.05 per electron mass.
The conduction bottom lies at k = (0.333, -0.333, 0.333) in the calculated cell's axes in the up spin, and is 77% Mo d and 21% F p. Its inverse masses along x, y and z are 0.12, 0.09 and 0.01 per electron mass.
The net moment's size is 19.00 μB for the 34 atoms, with F 0.01 to 0.09, Co 2.73 and Mo 1.54 to 1.57 in the atoms' spheres.
The relaxation and the bands in r²SCAN+rVV10 took 9476 s on 60 CPU cores (Intel(R) Xeon(R) Processor).
The density of states per eV and atom, smeared by 0.1 eV, against the energy in eV from the valence top. An orbital's share counts only what lies in the atoms' spheres. Energies with no states are left out. Columns: total, F p, Co d, Mo d, up, down.
-8.0: 0.66 0.42 0.02 0.07 0.42 0.24
-7.8: 0.76 0.49 0.02 0.07 0.41 0.35
-7.6: 0.78 0.51 0.02 0.07 0.39 0.39
-7.4: 0.76 0.50 0.02 0.06 0.42 0.34
-7.2: 0.88 0.58 0.02 0.06 0.43 0.45
-7.0: 0.87 0.58 0.03 0.05 0.47 0.40
-6.8: 0.96 0.64 0.04 0.04 0.52 0.43
-6.6: 1.00 0.68 0.04 0.04 0.53 0.47
-6.4: 0.99 0.69 0.03 0.03 0.51 0.47
-6.2: 0.94 0.67 0.02 0.03 0.40 0.53
-6.0: 1.01 0.74 0.03 0.03 0.46 0.55
-5.8: 0.98 0.73 0.02 0.02 0.47 0.51
-5.6: 1.03 0.77 0.02 0.02 0.51 0.52
-5.4: 1.13 0.87 0.03 0.02 0.61 0.52
-5.2: 1.21 0.95 0.02 0.02 0.59 0.62
-5.0: 1.25 0.99 0.02 0.02 0.61 0.64
-4.8: 1.26 1.01 0.03 0.01 0.69 0.57
-4.6: 1.32 1.08 0.03 0.01 0.71 0.62
-4.4: 1.41 1.16 0.02 0.01 0.65 0.76
-4.2: 1.15 0.96 0.01 0.01 0.43 0.72
-4.0: 0.66 0.56 0.00 0.00 0.14 0.52
-3.8: 0.12 0.10 0.00 0.00 0.01 0.11
-3.6: 0.04 0.01 0.02 0.00 0.03 0.00
-3.4: 0.29 0.06 0.20 0.00 0.29 0.00
-3.2: 0.12 0.02 0.08 0.00 0.12 0.00
-3.0: 0.01 0.00 0.01 0.00 0.01 0.00
-2.8: 0.06 0.01 0.05 0.00 0.06 0.00
-2.6: 0.18 0.03 0.13 0.01 0.18 0.00
-2.4: 0.40 0.06 0.30 0.02 0.40 0.00
-2.2: 0.54 0.07 0.41 0.02 0.54 0.00
-2.0: 0.39 0.06 0.29 0.01 0.39 0.00
-1.8: 0.17 0.03 0.12 0.01 0.17 0.00
-1.6: 0.02 0.00 0.01 0.00 0.02 0.00
-1.4: 0.02 0.00 0.00 0.01 0.02 0.00
-1.2: 0.12 0.02 0.00 0.08 0.12 0.00
-1.0: 0.13 0.02 0.02 0.08 0.12 0.02
-0.8: 0.43 0.05 0.20 0.13 0.20 0.22
-0.6: 0.69 0.08 0.34 0.20 0.30 0.39
-0.4: 0.54 0.08 0.20 0.21 0.32 0.22
-0.2: 0.24 0.04 0.03 0.13 0.21 0.03
0.0: 0.17 0.03 0.01 0.11 0.17 0.00
0.2: 0.02 0.00 0.00 0.01 0.02 0.00
0.4: 0.11 0.02 0.00 0.07 0.11 0.00
0.6: 0.07 0.01 0.00 0.05 0.07 0.00
0.8: 0.10 0.02 0.00 0.07 0.10 0.00
1.0: 0.09 0.01 0.00 0.06 0.09 0.00
1.2: 0.21 0.02 0.05 0.11 0.07 0.14
1.4: 0.41 0.03 0.15 0.17 0.10 0.31
1.6: 0.42 0.04 0.12 0.20 0.05 0.37
1.8: 0.50 0.06 0.06 0.30 0.15 0.36
2.0: 0.50 0.06 0.06 0.30 0.13 0.37
2.2: 0.47 0.05 0.08 0.27 0.04 0.43
2.4: 0.54 0.06 0.10 0.30 0.10 0.44
2.6: 0.35 0.04 0.09 0.17 0.02 0.32
2.8: 0.40 0.06 0.12 0.18 0.09 0.31
3.0: 0.47 0.06 0.18 0.18 0.04 0.42
3.2: 0.22 0.03 0.08 0.08 0.00 0.22
3.4: 0.15 0.02 0.01 0.09 0.04 0.11
3.6: 0.17 0.03 0.00 0.11 0.12 0.05
3.8: 0.30 0.05 0.01 0.19 0.20 0.09
4.0: 0.23 0.04 0.00 0.14 0.18 0.05
4.2: 0.27 0.05 0.00 0.17 0.20 0.07
4.4: 0.41 0.08 0.01 0.26 0.23 0.18
4.6: 0.25 0.05 0.01 0.16 0.06 0.19
4.8: 0.15 0.03 0.00 0.09 0.00 0.14
5.0: 0.13 0.02 0.01 0.07 0.02 0.11
5.2: 0.17 0.03 0.01 0.10 0.01 0.16
5.4: 0.17 0.03 0.01 0.08 0.03 0.14
5.6: 0.09 0.01 0.00 0.03 0.04 0.05
5.8: 0.05 0.01 0.00 0.01 0.02 0.03
6.0: 0.06 0.01 0.00 0.00 0.02 0.04
6.2: 0.02 0.00 0.00 0.00 0.00 0.02
6.4: 0.07 0.01 0.00 0.00 0.05 0.02
6.6: 0.08 0.01 0.00 0.00 0.07 0.01
6.8: 0.10 0.01 0.00 0.00 0.07 0.04
7.0: 0.12 0.02 0.00 0.00 0.06 0.06
7.2: 0.09 0.01 0.00 0.00 0.02 0.07
7.4: 0.11 0.02 0.00 0.00 0.04 0.07
7.6: 0.08 0.01 0.00 0.00 0.05 0.03
7.8: 0.11 0.02 0.00 0.00 0.07 0.04
8.0: 0.10 0.02 0.00 0.00 0.06 0.04
8.2: 0.12 0.02 0.00 0.00 0.07 0.05
8.4: 0.19 0.03 0.00 0.00 0.11 0.08
8.6: 0.18 0.03 0.00 0.00 0.10 0.08
8.8: 0.20 0.03 0.00 0.00 0.09 0.11
9.0: 0.18 0.03 0.00 0.00 0.12 0.07
9.2: 0.20 0.03 0.00 0.00 0.09 0.11
9.4: 0.22 0.03 0.00 0.00 0.11 0.12
9.6: 0.20 0.03 0.00 0.00 0.11 0.09
9.8: 0.21 0.03 0.00 0.00 0.10 0.10
10.0: 0.23 0.03 0.00 0.00 0.13 0.10
10.2: 0.25 0.04 0.00 0.00 0.14 0.12
10.4: 0.26 0.04 0.00 0.00 0.13 0.13
10.6: 0.27 0.04 0.00 0.00 0.14 0.12
10.8: 0.28 0.04 0.00 0.00 0.14 0.14
11.0: 0.29 0.04 0.00 0.00 0.14 0.14

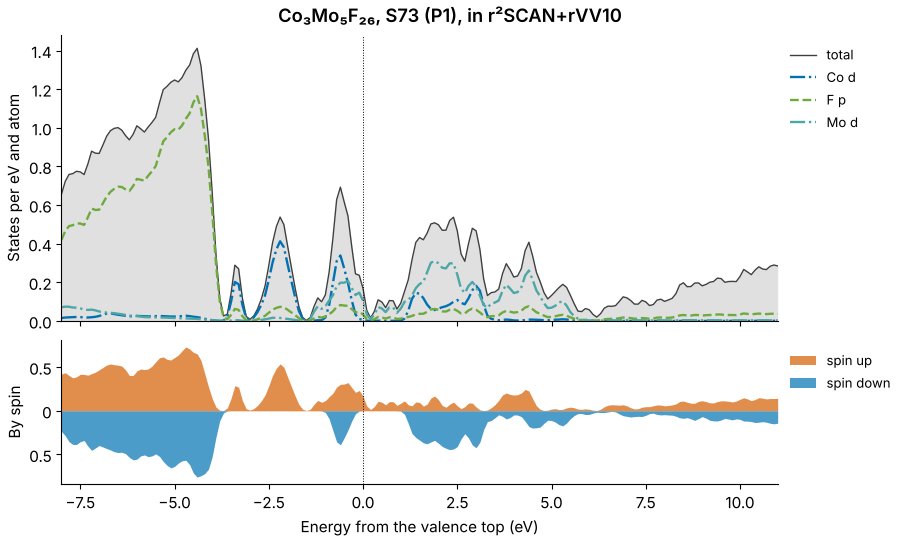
Density of states of S73, smeared by 0.1 eV. The gap on the k-mesh is 0.41 eV. The valence top has most weight on Mo d, and the conduction bottom on Mo d. No bands along a path were calculated for this cell of 34 atoms.

S772, an ordered state, has 34 atoms in the cell that was calculated.
Relaxed:
P1; a 7.092, b 7.275, c 9.796, α 89.1, β 79.1, γ 65.7
Co 0.315 0.050 0.126
Co 0.487 0.349 0.309
Co 0.925 0.638 0.748
Mo 0.940 0.385 0.421
Mo 0.255 0.853 0.496
Mo 0.897 0.872 0.090
Mo 0.602 0.398 0.982
Mo 0.428 0.133 0.734
F 0.275 0.647 0.361
F 0.040 0.260 0.232
F 0.855 0.658 0.392
F 0.430 0.685 0.606
F 0.162 0.875 0.131
F 0.625 0.858 0.758
F 0.245 0.318 0.422
F 0.980 0.800 0.892
F 0.384 0.939 0.328
F 0.626 0.229 0.812
F 0.992 0.095 0.467
F 0.226 0.061 0.650
F 0.226 0.411 0.736
F 0.389 0.610 0.922
F 0.002 0.602 0.125
F 0.650 0.417 0.419
F 0.851 0.144 0.005
F 0.814 0.494 0.890
F 0.574 0.118 0.553
F 0.879 0.445 0.621
F 0.029 0.793 0.613
F 0.618 0.880 0.062
F 0.287 0.127 0.928
F 0.614 0.498 0.157
F 0.413 0.289 0.120
F 0.728 0.060 0.251
Co has 6 F at 1.92–2.18 Å; Mo has 6 F at 1.84–2.10 Å.
By those neighbours, the Co polyhedra share corners with one another and form isolated groups; the Mo polyhedra share corners with one another and form isolated groups. All the bonds between cations and anions together form a three-dimensional network.
Volume 13.27 Å³/atom. Energy +34.1 meV/atom above DFT's lowest, where the learned potential had +39.2 above its own lowest of these.
On the final k-mesh, 4×4×3, the largest force is 0.027 eV/Å.
The gap is 0.52 eV, and direct.
The valence top lies at k = (0.500, 0.000, 0.333) in the calculated cell's axes in the up spin, and is 72% Mo d and 25% F p. Its inverse masses along x, y and z are 0.05, 0.12 and 0.01 per electron mass.
The conduction bottom lies at k = (0.500, 0.000, 0.333) in the calculated cell's axes in the up spin, and is 76% Mo d and 23% F p. Its inverse masses along x, y and z are 0.03, 0.07 and 0.01 per electron mass.
The net moment's size is 19.00 μB for the 34 atoms, with F 0.02 to 0.09, Co 2.72 and Mo 1.51 to 1.58 in the atoms' spheres.
The relaxation and the bands in r²SCAN+rVV10 took 85.65 CPU core-hours.
